# The electronic structure of Cs3ReS3F, state by state

The nominal charges in Cs3ReS3F are Cs +1, Re +4, S -2 and F -1. A search with a learned interatomic potential found its low states, of which a few were chosen to stand for the rest. The states were relaxed in DFT (VASP 6.6.1, r²SCAN+rVV10, PAW, a cutoff of 600 eV, no spin-orbit coupling and no U), keeping their symmetry. They were picked by the potential's energies, as the lowest states of the close polymorphs and of some unlike ones, so some low states are left out. The relaxations used a coarser k-mesh than the final energies and bands. Spins started parallel, so other magnetic orders weren't tried here. A structure is given by its space group, its conventional cell in Å and degrees, and one atom of each site, with its Wyckoff position and fractional coordinates. Wave vectors and meshes refer to the primitive cell that was calculated, which isn't always the one printed. An atom's neighbours are those within 1.2 times the distance of its nearest, with each distance scaled by the two atoms' covalent radii, and any within the sum of those radii.

S1, an ordered state, has 32 atoms in the cell that was calculated.
Its relaxation, from the learned potential's structure, with the volume in Å³/atom, the pressure in GPa, the largest force in eV/Å and the energy in meV/atom above the last step's:
30.517 +0.29 0.233 +1.19
31.132 -0.14 0.210 +0.65
31.023 +0.04 0.042 +0.06
31.022 +0.04 0.007 0.00
Relaxed:
Cmc21; a 7.940, b 16.717, c 14.958, α 90.0, β 90.0, γ 90.0
Cs 4a 0.000 0.116 0.509
Cs 4a 0.500 0.374 0.396
Cs 4a 0.000 0.060 0.154
Cs 4a 0.500 0.098 0.479
Cs 4a 0.500 0.093 0.173
Cs 4a 0.500 0.129 0.929
Re 8b 0.147 0.281 0.202
S 8b 0.219 0.203 0.314
S 8b 0.215 0.232 0.071
S 8b 0.215 0.407 0.218
F 8b 0.742 0.476 0.506
Cs has 8 S/F at 2.91–3.97 Å; Re has 3 S at 2.19–2.20 Å; Re–Re contacts of 2.34 Å.
By those neighbours, the Cs polyhedra share corners, edges and faces with one another and form a three-dimensional network; no two Re share an anion. All the bonds between cations and anions together form a three-dimensional network.

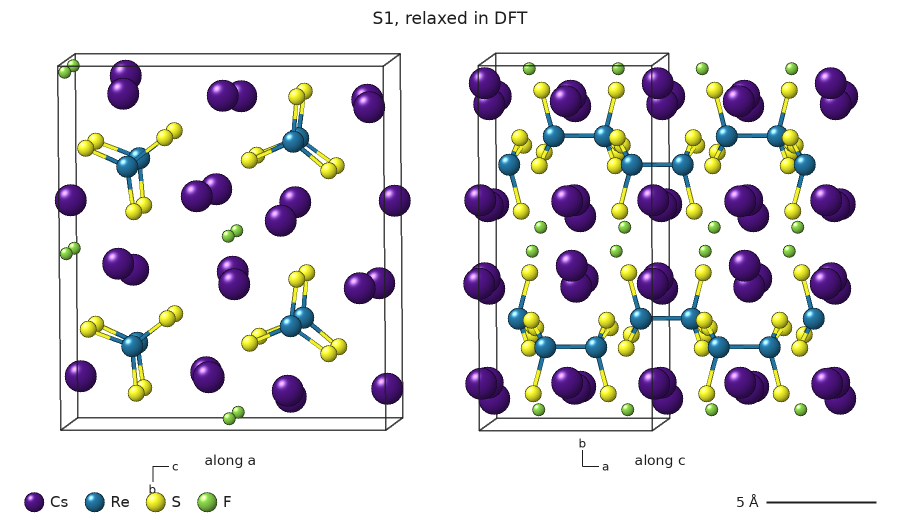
S1, relaxed in DFT, seen along a (left) and along c (right), with its conventional cell outlined. The bonds of Cs are left out.

Volume 31.02 Å³/atom. Energy +0.5 meV/atom above DFT's lowest, where the learned potential had 0.0 above its own lowest of these.
On the final k-mesh, 3×3×2, the largest force is 0.014 eV/Å.
The gap is 1.46 eV, and the smallest direct one 1.58 eV.
The valence top lies at S, and is, by the weights at the k-mesh's own edge, 60% Re d, 31% S p and 4% Cs p. Its inverse masses along x, y and z are 0.26, 0.02 and 0.00 per electron mass.
The conduction bottom lies at k = (0.000, 0.333, 0.000) in the calculated cell's axes, and is, by the weights at the k-mesh's own edge, 67% Re d, 18% S p and 7% Cs d. Its inverse masses along x, y and z are 0.48, 0.93 and 0.38 per electron mass.
The relaxation and the bands in r²SCAN+rVV10 took 3800 s on 16 CPU cores (AMD EPYC).
In our DFT code, on that code's own k-mesh, r²SCAN without rVV10 gives a gap of 1.52 eV and the hybrid with 25.8% exact exchange 2.99 eV. That share is 1/ε∞, with ε∞ = 3.88 from r²SCAN's linear response for S3, since this one's own ε∞ wasn't calculated. Adding the shift gives 2.93 eV.
The bands nearest the valence top, in eV from it:
Γ: -1.08 -1.07 -1.00 -0.97 -0.34 -0.22 -0.17 -0.13 1.54 1.72 1.96 2.05 2.08 2.11 2.17 2.21
Y: -1.04 -1.03 -0.99 -0.95 -0.24 -0.23 -0.20 -0.09 1.49 1.52 1.73 2.05 2.08 2.09 2.21 2.23
C_0: -1.22 -1.22 -1.18 -1.18 -0.07 -0.04 -0.01 0.01 1.64 1.67 1.83 1.88 1.92 2.02 2.09 2.10
SIGMA_0: -1.22 -1.22 -1.18 -1.18 -0.07 -0.04 -0.01 0.01 1.64 1.67 1.83 1.88 1.92 2.02 2.09 2.10
Z: -1.07 -1.07 -0.98 -0.98 -0.30 -0.30 -0.13 -0.13 1.70 1.70 1.95 1.95 2.01 2.01 2.24 2.24
A_0: -1.22 -1.22 -1.19 -1.19 -0.06 -0.06 0.00 0.00 1.67 1.67 1.82 1.82 1.98 1.98 2.10 2.10
E_0: -1.22 -1.22 -1.19 -1.19 -0.06 -0.06 0.00 0.00 1.67 1.67 1.82 1.82 1.98 1.98 2.10 2.10
T: -1.04 -1.04 -0.95 -0.95 -0.24 -0.24 -0.14 -0.14 1.55 1.55 1.87 1.87 2.02 2.02 2.26 2.26
S: -1.24 -1.23 -1.20 -1.16 -0.05 -0.05 0.02 0.03 1.73 1.73 1.81 1.82 1.96 1.99 2.06 2.07
R: -1.24 -1.24 -1.20 -1.20 -0.05 -0.05 0.02 0.02 1.74 1.74 1.80 1.80 1.98 1.98 2.07 2.07
0.5 of the way from Γ to Y: -1.05 -1.05 -1.00 -0.96 -0.30 -0.22 -0.17 -0.12 1.50 1.66 1.80 2.06 2.10 2.11 2.17 2.21
0.5 of the way from Y to C_0: -1.12 -1.11 -1.07 -1.04 -0.17 -0.14 -0.12 -0.05 1.54 1.56 1.77 1.99 2.01 2.08 2.17 2.18
0.5 of the way from SIGMA_0 to Γ: -1.19 -1.19 -1.15 -1.14 -0.17 -0.10 -0.04 -0.01 1.65 1.75 1.87 1.88 2.01 2.08 2.08 2.13
0.5 of the way from Γ to Z: -1.07 -1.07 -0.99 -0.97 -0.33 -0.25 -0.15 -0.12 1.59 1.73 1.96 2.02 2.04 2.04 2.21 2.24
0.5 of the way from Z to A_0: -1.20 -1.20 -1.14 -1.14 -0.14 -0.14 -0.01 -0.01 1.74 1.74 1.84 1.84 2.02 2.02 2.12 2.12
0.5 of the way from E_0 to T: -1.12 -1.12 -1.04 -1.04 -0.16 -0.16 -0.08 -0.08 1.58 1.58 1.87 1.87 1.99 1.99 2.20 2.20
0.5 of the way from T to Y: -1.04 -1.03 -0.97 -0.94 -0.26 -0.22 -0.19 -0.10 1.52 1.53 1.76 2.02 2.03 2.05 2.24 2.25
0.5 of the way from Γ to S: -1.17 -1.16 -1.12 -1.10 -0.21 -0.12 -0.07 -0.04 1.60 1.74 1.89 1.93 2.00 2.09 2.12 2.13
0.5 of the way from S to R: -1.24 -1.23 -1.20 -1.18 -0.05 -0.05 0.02 0.03 1.73 1.74 1.80 1.81 1.98 1.99 2.07 2.07
0.5 of the way from R to Z: -1.17 -1.17 -1.10 -1.10 -0.17 -0.17 -0.04 -0.04 1.71 1.71 1.88 1.88 2.00 2.00 2.15 2.15
0.5 of the way from Z to T: -1.05 -1.05 -0.96 -0.96 -0.27 -0.27 -0.13 -0.13 1.63 1.63 1.90 1.90 2.02 2.02 2.25 2.25
The density of states per eV and atom, smeared by 0.1 eV, against the energy in eV from the valence top. An orbital's share counts only what lies in the atoms' spheres. Energies with no states are left out. Columns: total, F p, S p, Cs s, Cs p, Cs d, Re s, Re d.
-8.0: 2.28 0.01 0.00 0.00 1.98 0.00 0.00 0.00
-7.8: 1.79 0.01 0.00 0.00 1.58 0.00 0.00 0.00
-7.6: 0.48 0.00 0.00 0.00 0.43 0.00 0.00 0.00
-7.4: 0.02 0.00 0.00 0.00 0.01 0.00 0.00 0.00
-4.6: 0.08 0.00 0.01 0.00 0.00 0.00 0.01 0.00
-4.4: 0.47 0.00 0.08 0.00 0.02 0.00 0.07 0.02
-4.2: 0.49 0.00 0.07 0.00 0.01 0.00 0.02 0.13
-4.0: 1.80 0.01 0.24 0.00 0.04 0.00 0.02 0.59
-3.8: 1.14 0.01 0.19 0.00 0.03 0.00 0.04 0.29
-3.6: 1.01 0.01 0.17 0.00 0.02 0.00 0.01 0.30
-3.4: 0.50 0.01 0.04 0.00 0.01 0.00 0.04 0.21
-3.2: 0.43 0.17 0.02 0.00 0.01 0.00 0.01 0.08
-3.0: 2.38 1.58 0.05 0.01 0.08 0.02 0.00 0.04
-2.8: 1.25 0.76 0.04 0.01 0.05 0.01 0.00 0.03
-2.6: 0.97 0.12 0.16 0.00 0.03 0.00 0.00 0.10
-2.4: 0.94 0.06 0.19 0.00 0.04 0.01 0.00 0.03
-2.2: 0.69 0.02 0.13 0.00 0.03 0.00 0.01 0.07
-2.0: 0.37 0.00 0.06 0.00 0.01 0.00 0.01 0.08
-1.8: 0.34 0.00 0.07 0.00 0.01 0.00 0.00 0.03
-1.6: 0.52 0.01 0.12 0.00 0.01 0.00 0.00 0.02
-1.4: 0.65 0.01 0.16 0.00 0.01 0.01 0.00 0.02
-1.2: 1.09 0.01 0.28 0.00 0.02 0.01 0.00 0.04
-1.0: 0.47 0.00 0.12 0.00 0.00 0.00 0.00 0.03
-0.8: 0.05 0.00 0.01 0.00 0.00 0.00 0.00 0.00
-0.4: 0.08 0.00 0.01 0.00 0.00 0.00 0.00 0.03
-0.2: 0.53 0.00 0.07 0.00 0.01 0.00 0.00 0.16
0.0: 0.60 0.00 0.09 0.00 0.01 0.00 0.00 0.18
0.2: 0.04 0.00 0.01 0.00 0.00 0.00 0.00 0.01
1.4: 0.05 0.00 0.00 0.00 0.00 0.00 0.00 0.02
1.6: 0.38 0.00 0.03 0.00 0.00 0.01 0.00 0.12
1.8: 0.64 0.00 0.06 0.00 0.01 0.01 0.00 0.22
2.0: 0.88 0.00 0.09 0.00 0.01 0.01 0.00 0.36
2.2: 0.50 0.00 0.05 0.00 0.00 0.00 0.00 0.22
2.4: 0.04 0.00 0.01 0.00 0.00 0.00 0.00 0.02
2.8: 0.17 0.00 0.01 0.00 0.00 0.00 0.00 0.07
3.0: 0.25 0.00 0.02 0.00 0.00 0.01 0.00 0.10
3.2: 0.59 0.00 0.03 0.00 0.00 0.02 0.00 0.27
3.4: 0.78 0.00 0.05 0.01 0.01 0.02 0.00 0.36
3.6: 0.15 0.00 0.01 0.00 0.00 0.01 0.00 0.05
3.8: 0.14 0.00 0.00 0.01 0.00 0.01 0.01 0.00
4.0: 0.26 0.00 0.01 0.02 0.01 0.03 0.01 0.01
4.2: 0.53 0.00 0.02 0.02 0.01 0.06 0.01 0.02
4.4: 0.44 0.00 0.02 0.02 0.01 0.07 0.01 0.02
4.6: 0.47 0.00 0.01 0.02 0.01 0.09 0.01 0.01
4.8: 0.51 0.00 0.01 0.02 0.01 0.13 0.00 0.01
5.0: 0.58 0.00 0.01 0.02 0.01 0.15 0.00 0.01
5.2: 0.58 0.01 0.01 0.03 0.01 0.15 0.00 0.01
5.4: 0.86 0.01 0.01 0.05 0.01 0.22 0.00 0.02
5.6: 0.92 0.01 0.02 0.05 0.02 0.24 0.00 0.02

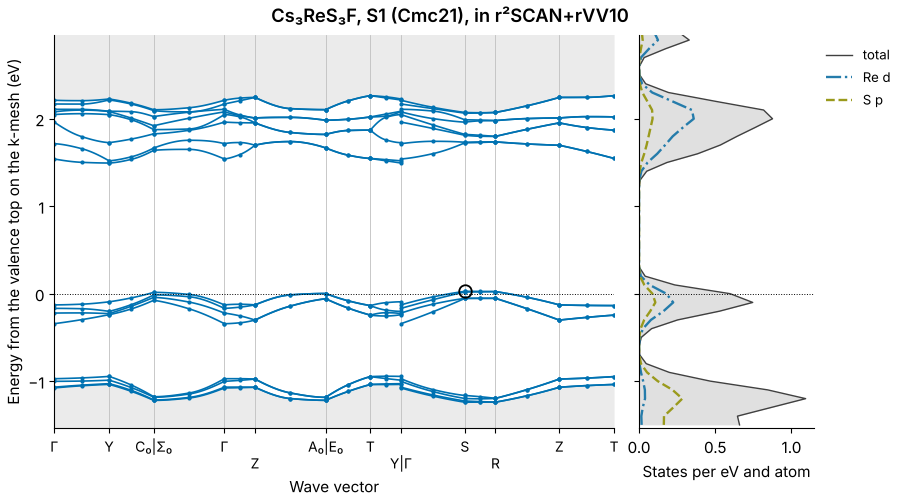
Bands and density of states of S1, in its cell of 32 atoms. The gap is 1.46 eV and indirect. The valence top lies at S with most weight on Re d, and the conduction bottom at k = (0.00, 0.33, 0.00) in the calculated cell's axes with most on Re d. Dots are calculated levels and lines join them in order of energy; only 16 bands round the valence top were kept, and any others lie in the grey areas. A ring marks the valence top.

S117, an ordered state, has 16 atoms in the cell that was calculated.
Relaxed:
C2; a 13.376, b 11.115, c 9.496, α 90.0, β 134.5, γ 90.0
Cs 4c 0.237 0.645 0.792
Cs 4c 0.765 0.513 0.811
Cs 4c 0.100 0.807 0.308
Re 4c 0.476 0.818 0.357
S 4c 0.447 0.648 0.662
S 4c 0.577 0.979 0.368
S 4c 0.247 0.835 0.112
F 2a 0.000 0.654 0.000
F 2b 0.000 0.799 0.500
Cs has 7 S/F at 2.77–3.82 Å (uncounted ones from 3.50); Re has 3 S at 2.20–2.22 Å; Re–Re contacts of 2.31 Å.
By those neighbours, the Cs polyhedra share corners, edges and faces with one another and form a three-dimensional network; no two Re share an anion. All the bonds between cations and anions together form a three-dimensional network.
Volume 31.47 Å³/atom. Energy +16.7 meV/atom above DFT's lowest, where the learned potential had +19.6 above its own lowest of these.
On the final k-mesh, 3×3×4, the largest force is 0.014 eV/Å.
The gap is 1.11 eV, and the smallest direct one 1.24 eV.
The valence top lies at A, and is, by the weights at the k-mesh's own edge, 51% Re d, 40% S p and 4% Cs p. Its inverse masses along x, y and z are 0.57, 0.76 and 0.65 per electron mass.
The conduction bottom lies at L_2, and is, by the weights at the k-mesh's own edge, 75% Re d and 16% S p. Its inverse masses along x, y and z are 0.59, 0.50 and 0.54 per electron mass.
The relaxation and the bands in r²SCAN+rVV10 took 1810 s on 16 CPU cores (AMD EPYC).
In our DFT code, on that code's own k-mesh, r²SCAN without rVV10 gives a gap of 1.21 eV and the hybrid with 25.8% exact exchange 2.60 eV. That share is 1/ε∞, with ε∞ = 3.88 from r²SCAN's linear response for S3, since this one's own ε∞ wasn't calculated. Adding the shift gives 2.50 eV.

S13, an ordered state, has 32 atoms in the cell that was calculated.
Relaxed:
Pm; a 11.443, b 8.481, c 11.583, α 90.0, β 110.7, γ 90.0
Cs 2c 0.863 0.237 0.303
Cs 1a 0.008 0.000 0.644
Cs 1b 0.431 0.500 0.983
Cs 1b 0.601 0.500 0.440
Cs 1a 0.251 0.000 0.487
Cs 1a 0.600 0.000 0.510
Cs 1b 0.225 0.500 0.433
Cs 1a 0.908 0.000 0.946
Cs 1a 0.477 0.000 0.917
Cs 1b 0.045 0.500 0.651
Cs 1b 0.004 0.500 0.990
Re 2c 0.264 0.138 0.117
Re 2c 0.656 0.638 0.790
S 2c 0.197 0.795 0.921
S 2c 0.710 0.299 0.985
S 2c 0.465 0.706 0.677
S 2c 0.459 0.796 0.216
S 2c 0.130 0.799 0.206
S 2c 0.797 0.707 0.711
F 1a 0.798 0.000 0.433
F 2c 0.096 0.245 0.513
F 1b 0.833 0.500 0.425
Cs has 5 to 8 S/F at 2.71–4.09 Å (uncounted ones from 3.80); Re has 3 S at 2.19–2.20 Å; Re–Re contacts of 2.33 Å.
By those neighbours, the Cs polyhedra share corners, edges and faces with one another and form a three-dimensional network; no two Re share an anion. All the bonds between cations and anions together form a three-dimensional network.
Volume 32.85 Å³/atom. Energy +11.2 meV/atom above DFT's lowest, where the learned potential had +7.1 above its own lowest of these.
On the final k-mesh, 3×2×2, the largest force is 0.037 eV/Å.
The gap is 1.39 eV, and the smallest direct one 1.46 eV.
The valence top lies at Z, and is, by the weights at the k-mesh's own edge, 61% Re d, 31% S p and 3% Cs p. Its inverse masses along x, y and z are 0.08, 0.32 and 0.06 per electron mass.
The conduction bottom lies at Γ, and is, by the weights at the k-mesh's own edge, 68% Re d, 17% S p and 6% Cs d. Its inverse masses along x, y and z are 0.35, 0.53 and 0.09 per electron mass.
The relaxation and the bands in r²SCAN+rVV10 took 6193 s on 16 CPU cores (Intel(R) Xeon(R) Processor).
In our DFT code, on that code's own k-mesh, r²SCAN without rVV10 gives a gap of 1.41 eV and the hybrid with 25.8% exact exchange 2.88 eV. That share is 1/ε∞, with ε∞ = 3.88 from r²SCAN's linear response for S3, since this one's own ε∞ wasn't calculated. Adding the shift gives 2.86 eV.

S16, an ordered state, has 32 atoms in the cell that was calculated.
Relaxed:
P-62c; a 8.803, b 8.803, c 15.628, α 90.0, β 90.0, γ 120.0
Cs 6g 0.738 0.738 0.000
Cs 6h 0.069 0.278 0.250
Re 4f 0.667 0.333 0.325
S 12i 0.616 0.071 0.138
F 4e 0.000 0.000 0.622
Cs has 6 or 8 S/F at 2.98–3.88 Å; Re has 3 S at 2.20 Å; Re–Re contacts of 2.34 Å.
By those neighbours, the Cs polyhedra share corners, edges and faces with one another and form a three-dimensional network; no two Re share an anion. All the bonds between cations and anions together form a three-dimensional network.
Volume 32.78 Å³/atom. Energy +9.4 meV/atom above DFT's lowest, where the learned potential had +7.8 above its own lowest of these.
On the final k-mesh, 3×3×2, the largest force is 0.031 eV/Å.
The gap is 1.52 eV, and direct.
The valence top lies at M, and is, by the weights at the k-mesh's own edge, 61% Re d, 31% S p and 3% Cs p. Its inverse masses along x, y and z are 0.29, 0.18 and 0.38 per electron mass.
The conduction bottom lies at M, and is, by the weights at the k-mesh's own edge, 66% Re d, 19% S p, 5% Cs d and 4% Cs s. Its inverse masses along x, y and z are 0.81, 0.71 and 0.49 per electron mass.
The relaxation and the bands in r²SCAN+rVV10 took 1292 s on 16 CPU cores (AMD EPYC).
In our DFT code, on that code's own k-mesh, r²SCAN without rVV10 gives a gap of 1.55 eV and the hybrid with 25.8% exact exchange 3.03 eV. That share is 1/ε∞, with ε∞ = 3.88 from r²SCAN's linear response for S3, since this one's own ε∞ wasn't calculated. Adding the shift gives 3.00 eV.

S2, an ordered state, has 32 atoms in the cell that was calculated.
Its relaxation, from the learned potential's structure, with the volume in Å³/atom, the pressure in GPa, the largest force in eV/Å and the energy in meV/atom above the last step's:
30.602 +0.28 0.234 +1.17
31.218 -0.13 0.219 +0.57
31.142 +0.01 0.052 +0.03
31.103 +0.08 0.028 0.00
Relaxed:
Cm; a 16.801, b 7.916, c 17.132, α 90.0, β 119.1, γ 90.0
Cs 2a 0.129 0.000 0.490
Cs 2a 0.944 0.000 0.607
Cs 2a 0.365 0.500 0.854
Cs 2a 0.166 0.500 0.520
Cs 2a 0.323 0.000 0.833
Cs 2a 0.611 0.000 0.031
Cs 2a 0.907 0.500 0.076
Cs 2a 0.765 0.000 0.349
Cs 2a 0.905 0.500 0.585
Cs 2a 0.926 0.000 0.109
Cs 2a 0.113 0.000 0.997
Cs 2a 0.728 0.500 0.337
Re 4b 0.120 0.352 0.805
Re 4b 0.933 0.352 0.304
S 4b 0.142 0.281 0.693
S 4b 0.234 0.285 0.935
S 4b 0.987 0.279 0.789
S 4b 0.049 0.285 0.286
S 4b 0.951 0.283 0.435
S 4b 0.799 0.279 0.193
F 4b 0.770 0.749 0.490
F 4b 0.474 0.743 0.999
Cs has 8 S/F at 2.84–4.04 Å; Re has 3 S at 2.19–2.20 Å; Re–Re contacts of 2.34 Å.
By those neighbours, the Cs polyhedra share corners, edges and faces with one another and form a three-dimensional network; no two Re share an anion. All the bonds between cations and anions together form a three-dimensional network.

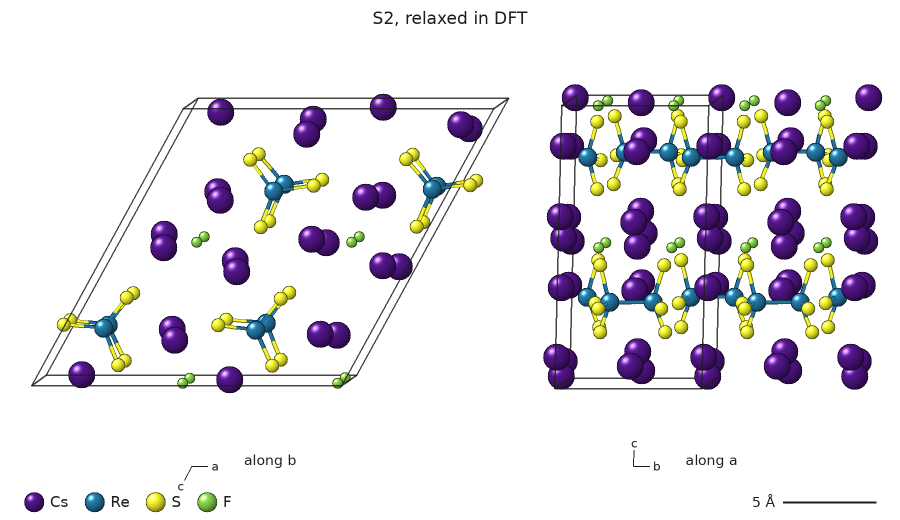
S2, relaxed in DFT, seen along b (left) and along a (right), with its conventional cell outlined. The bonds of Cs are left out.

Volume 31.10 Å³/atom. Energy +3.7 meV/atom above DFT's lowest, where the learned potential had +3.1 above its own lowest of these.
On the final k-mesh, 4×3×2, the largest force is 0.041 eV/Å.
The gap is 1.41 eV, and the smallest direct one 1.58 eV.
The valence top lies at L_2, and is, by the weights at the k-mesh's own edge, 60% Re d, 32% S p and 3% Cs p. Its inverse masses along x, y and z are 0.00, 0.58 and 0.01 per electron mass.
The conduction bottom lies at k = (0.000, 0.333, 0.000) in the calculated cell's axes, and is, by the weights at the k-mesh's own edge, 67% Re d, 17% S p, 7% Cs d and 3% Cs s. Its inverse masses along x, y and z are 0.29, 0.50 and 1.03 per electron mass.
The relaxation and the bands in r²SCAN+rVV10 took 7780 s on 16 CPU cores (AMD EPYC).
In our DFT code, on that code's own k-mesh, r²SCAN without rVV10 gives a gap of 1.48 eV and the hybrid with 25.8% exact exchange 2.95 eV. That share is 1/ε∞, with ε∞ = 3.88 from r²SCAN's linear response for S3, since this one's own ε∞ wasn't calculated. Adding the shift gives 2.88 eV.
The bands nearest the valence top, in eV from it:
Γ: -1.14 -1.12 -1.07 -1.02 -0.36 -0.31 -0.19 -0.17 1.45 1.66 1.89 1.95 1.98 2.03 2.14 2.18
C: -1.30 -1.26 -1.25 -1.21 -0.14 -0.07 -0.06 -0.04 1.58 1.60 1.79 1.81 1.89 1.91 2.02 2.04
C_2: -1.30 -1.26 -1.25 -1.21 -0.14 -0.07 -0.06 -0.04 1.58 1.60 1.79 1.81 1.89 1.91 2.02 2.04
Y_2: -1.11 -1.07 -1.04 -1.01 -0.30 -0.26 -0.22 -0.17 1.47 1.50 1.79 1.82 1.97 2.03 2.15 2.20
M_2: -1.09 -1.07 -1.06 -1.01 -0.30 -0.26 -0.20 -0.19 1.42 1.47 1.67 1.98 1.98 2.02 2.17 2.20
D: -1.32 -1.29 -1.27 -1.21 -0.10 -0.07 -0.03 -0.01 1.58 1.63 1.76 1.80 1.86 1.97 1.99 2.02
D_2: -1.32 -1.29 -1.27 -1.21 -0.10 -0.07 -0.03 -0.01 1.58 1.63 1.76 1.80 1.86 1.97 1.99 2.02
A: -1.15 -1.12 -1.05 -1.03 -0.39 -0.27 -0.20 -0.18 1.61 1.64 1.87 1.89 1.97 2.00 2.11 2.18
L_2: -1.34 -1.29 -1.26 -1.22 -0.11 -0.07 -0.01 0.00 1.65 1.69 1.72 1.77 1.87 1.96 1.97 2.01
V_2: -1.32 -1.30 -1.27 -1.21 -0.11 -0.07 -0.01 0.00 1.63 1.70 1.71 1.79 1.90 1.93 1.97 2.02
0.5 of the way from Γ to C: -1.30 -1.25 -1.23 -1.19 -0.18 -0.15 -0.05 -0.04 1.57 1.69 1.78 1.82 1.92 2.00 2.03 2.05
0.5 of the way from C_2 to Y_2: -1.18 -1.15 -1.13 -1.10 -0.23 -0.19 -0.15 -0.13 1.50 1.53 1.80 1.84 1.93 1.98 2.10 2.14
0.5 of the way from Y_2 to Γ: -1.12 -1.09 -1.05 -1.02 -0.34 -0.26 -0.20 -0.19 1.46 1.61 1.75 1.96 1.98 2.00 2.13 2.18
0.5 of the way from Γ to M_2: -1.11 -1.09 -1.07 -1.02 -0.33 -0.28 -0.20 -0.18 1.42 1.60 1.74 1.97 1.99 2.03 2.14 2.18
0.5 of the way from M_2 to D: -1.19 -1.18 -1.15 -1.12 -0.20 -0.16 -0.14 -0.11 1.47 1.52 1.72 1.90 1.92 2.02 2.10 2.12
0.5 of the way from D_2 to A: -1.27 -1.24 -1.20 -1.19 -0.23 -0.14 -0.08 -0.06 1.65 1.67 1.81 1.85 1.93 1.94 2.02 2.06
0.5 of the way from A to Γ: -1.14 -1.12 -1.06 -1.02 -0.38 -0.29 -0.20 -0.18 1.50 1.67 1.89 1.96 1.97 1.98 2.13 2.17
0.5 of the way from L_2 to Γ: -1.24 -1.21 -1.19 -1.15 -0.23 -0.18 -0.10 -0.08 1.53 1.68 1.83 1.86 1.90 2.02 2.06 2.08
0.5 of the way from Γ to V_2: -1.25 -1.21 -1.19 -1.15 -0.23 -0.18 -0.10 -0.08 1.52 1.68 1.82 1.87 1.90 2.02 2.05 2.08
The density of states per eV and atom, smeared by 0.1 eV, against the energy in eV from the valence top. An orbital's share counts only what lies in the atoms' spheres. Energies with no states are left out. Columns: total, F p, S p, Cs s, Cs p, Cs d, Re s, Re d.
-8.0: 2.10 0.01 0.00 0.00 1.83 0.00 0.00 0.00
-7.8: 1.61 0.01 0.00 0.00 1.42 0.00 0.00 0.00
-7.6: 0.22 0.00 0.00 0.00 0.19 0.00 0.00 0.00
-4.6: 0.19 0.00 0.03 0.00 0.01 0.00 0.03 0.01
-4.4: 0.44 0.00 0.07 0.00 0.01 0.00 0.06 0.03
-4.2: 0.77 0.01 0.11 0.00 0.02 0.00 0.01 0.24
-4.0: 1.87 0.01 0.26 0.00 0.04 0.00 0.04 0.58
-3.8: 1.07 0.02 0.18 0.00 0.02 0.00 0.03 0.28
-3.6: 0.80 0.01 0.12 0.00 0.01 0.00 0.02 0.26
-3.4: 0.49 0.05 0.03 0.00 0.01 0.00 0.04 0.19
-3.2: 1.35 0.85 0.03 0.00 0.04 0.01 0.01 0.05
-3.0: 2.12 1.43 0.04 0.01 0.08 0.02 0.00 0.03
-2.8: 0.75 0.25 0.08 0.00 0.03 0.00 0.00 0.06
-2.6: 0.94 0.09 0.17 0.00 0.03 0.00 0.00 0.09
-2.4: 0.89 0.05 0.18 0.00 0.04 0.01 0.00 0.02
-2.2: 0.56 0.01 0.09 0.00 0.02 0.00 0.01 0.08
-2.0: 0.39 0.00 0.06 0.00 0.01 0.00 0.01 0.07
-1.8: 0.33 0.00 0.07 0.00 0.01 0.00 0.00 0.02
-1.6: 0.60 0.01 0.15 0.00 0.01 0.01 0.00 0.02
-1.4: 0.82 0.01 0.21 0.00 0.01 0.01 0.00 0.02
-1.2: 0.96 0.01 0.25 0.00 0.01 0.01 0.00 0.04
-1.0: 0.28 0.00 0.07 0.00 0.00 0.00 0.00 0.02
-0.8: 0.01 0.00 0.00 0.00 0.00 0.00 0.00 0.00
-0.4: 0.13 0.00 0.02 0.00 0.00 0.00 0.00 0.04
-0.2: 0.66 0.00 0.09 0.00 0.01 0.01 0.00 0.20
0.0: 0.44 0.00 0.07 0.00 0.01 0.00 0.00 0.13
0.2: 0.02 0.00 0.00 0.00 0.00 0.00 0.00 0.01
1.4: 0.13 0.00 0.01 0.00 0.00 0.00 0.00 0.04
1.6: 0.48 0.00 0.04 0.00 0.00 0.01 0.00 0.15
1.8: 0.71 0.00 0.07 0.01 0.01 0.01 0.00 0.26
2.0: 0.89 0.00 0.09 0.00 0.01 0.01 0.00 0.37
2.2: 0.28 0.00 0.03 0.00 0.00 0.00 0.00 0.12
2.4: 0.01 0.00 0.00 0.00 0.00 0.00 0.00 0.00
2.6: 0.05 0.00 0.00 0.00 0.00 0.00 0.00 0.02
2.8: 0.23 0.00 0.02 0.00 0.00 0.01 0.00 0.09
3.0: 0.27 0.00 0.02 0.00 0.00 0.01 0.00 0.11
3.2: 0.78 0.00 0.04 0.01 0.01 0.02 0.00 0.35
3.4: 0.55 0.00 0.03 0.00 0.00 0.02 0.00 0.25
3.6: 0.15 0.00 0.01 0.01 0.00 0.01 0.00 0.02
3.8: 0.18 0.00 0.01 0.01 0.00 0.01 0.00 0.01
4.0: 0.43 0.00 0.02 0.02 0.01 0.05 0.01 0.02
4.2: 0.49 0.00 0.02 0.02 0.01 0.06 0.01 0.02
4.4: 0.43 0.00 0.01 0.02 0.01 0.08 0.01 0.01
4.6: 0.47 0.00 0.01 0.02 0.01 0.10 0.01 0.01
4.8: 0.47 0.00 0.01 0.02 0.01 0.12 0.00 0.01
5.0: 0.59 0.00 0.01 0.03 0.01 0.16 0.00 0.01
5.2: 0.74 0.01 0.01 0.04 0.01 0.19 0.00 0.01
5.4: 0.87 0.01 0.02 0.05 0.01 0.22 0.00 0.02
5.6: 0.99 0.01 0.02 0.06 0.02 0.25 0.00 0.02

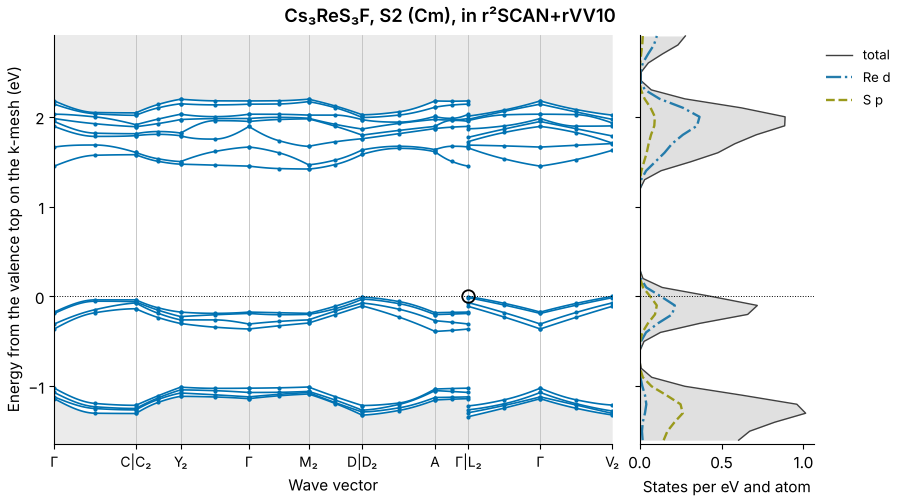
Bands and density of states of S2, in its cell of 32 atoms. The gap is 1.41 eV and indirect. The valence top lies at L₂ with most weight on Re d, and the conduction bottom at k = (0.00, 0.33, 0.00) in the calculated cell's axes with most on Re d. Dots are calculated levels and lines join them in order of energy; only 16 bands round the valence top were kept, and any others lie in the grey areas. A ring marks the valence top.

S27, an ordered state, has 16 atoms in the cell that was calculated.
Its relaxation, from the learned potential's structure, with the volume in Å³/atom, the pressure in GPa, the largest force in eV/Å and the energy in meV/atom above the last step's:
32.093 +0.21 0.089 +0.93
32.738 -0.17 0.105 +1.00
32.305 +0.02 0.059 +0.09
32.307 +0.03 0.032 +0.01
32.285 +0.04 0.004 0.00
Relaxed:
C2/m; a 13.529, b 10.787, c 7.687, α 90.0, β 112.9, γ 90.0
Cs 8j 0.895 0.320 0.688
Cs 4i 0.177 0.500 0.868
Re 4i 0.409 0.500 0.417
S 8j 0.864 0.829 0.245
S 4i 0.662 0.500 0.369
F 2d 0.000 0.500 0.500
F 2b 0.000 0.500 0.000
Cs has 7 S/F at 2.91–3.74 Å; Re has 3 S at 2.20–2.21 Å; Re–Re contacts of 2.30 Å.
By those neighbours, the Cs polyhedra share corners, edges and faces with one another and form a three-dimensional network; no two Re share an anion. All the bonds between cations and anions together form a three-dimensional network.

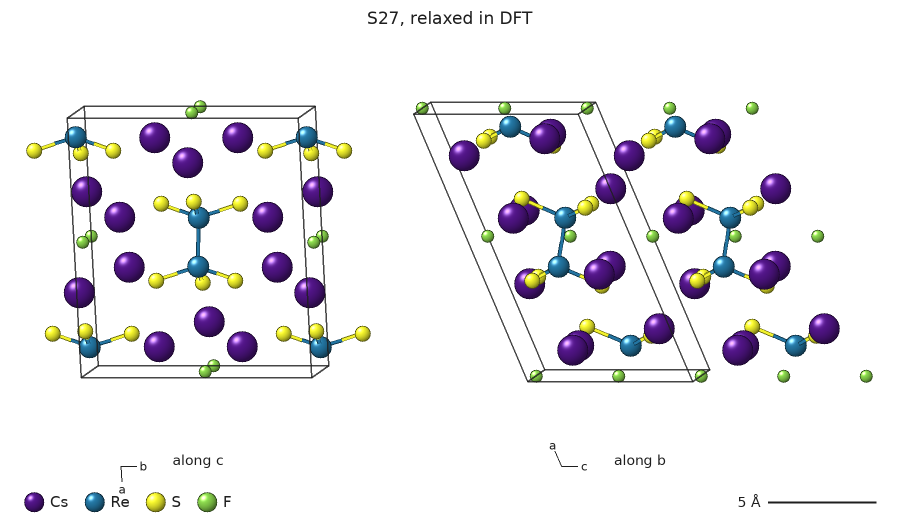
S27, relaxed in DFT, seen along c (left) and along b (right), with its conventional cell outlined. The bonds of Cs are left out.

Volume 32.28 Å³/atom. Energy +9.2 meV/atom above DFT's lowest, where the learned potential had +10.2 above its own lowest of these.
On the final k-mesh, 4×3×3, the largest force is 0.005 eV/Å.
The gap is 1.07 eV, and the smallest direct one 1.21 eV.
The valence top lies at Y_2, and is, by the weights at the k-mesh's own edge, 53% Re d, 38% S p and 4% Cs p. Its inverse masses along x, y and z are 0.53, 0.26 and 0.24 per electron mass.
The conduction bottom lies at A, and is, by the weights at the k-mesh's own edge, 75% Re d, 16% S p and 3% Cs s. Its inverse masses along x, y and z are 0.81, 0.09 and 0.46 per electron mass.
The relaxation and the bands in r²SCAN+rVV10 took 1638 s on 16 CPU cores (AMD EPYC).
In our DFT code, on that code's own k-mesh, r²SCAN without rVV10 gives a gap of 1.16 eV and the hybrid with 25.8% exact exchange 2.54 eV. That share is 1/ε∞, with ε∞ = 3.88 from r²SCAN's linear response for S3, since this one's own ε∞ wasn't calculated. Adding the shift gives 2.45 eV.
The bands nearest the valence top, in eV from it:
Γ: -2.17 -1.80 -1.76 -1.59 -1.49 -1.35 -0.20 -0.12 1.25 1.40 2.17 2.21 2.61 3.14 3.20 3.30
C: -2.32 -2.12 -1.62 -1.57 -1.54 -1.36 -0.04 0.03 1.49 1.59 1.76 2.05 2.45 3.18 3.30 3.98
C_2: -2.32 -2.12 -1.62 -1.57 -1.54 -1.36 -0.04 0.03 1.49 1.59 1.76 2.05 2.45 3.18 3.30 3.98
Y_2: -2.31 -2.13 -1.63 -1.56 -1.54 -1.36 -0.03 0.04 1.49 1.61 1.76 2.05 2.45 3.18 3.32 3.98
M_2: -2.36 -2.03 -1.76 -1.62 -1.47 -1.47 -0.03 0.00 1.41 1.51 1.77 1.93 2.63 3.03 3.24 3.92
D: -2.29 -1.94 -1.68 -1.61 -1.51 -1.41 -0.09 -0.06 1.30 1.39 1.83 2.01 2.47 3.11 3.18 3.85
D_2: -2.29 -1.94 -1.68 -1.61 -1.51 -1.41 -0.09 -0.06 1.30 1.39 1.83 2.01 2.47 3.11 3.18 3.85
A: -2.14 -1.79 -1.58 -1.58 -1.50 -1.26 -0.23 -0.15 1.10 1.52 1.82 2.04 2.42 3.20 3.34 4.15
L_2: -2.22 -1.89 -1.65 -1.58 -1.54 -1.37 -0.15 -0.06 1.15 1.62 1.63 2.09 2.44 3.06 3.23 3.85
V_2: -2.35 -1.94 -1.63 -1.59 -1.52 -1.38 -0.17 -0.02 1.40 1.47 1.79 2.12 2.58 3.05 3.20 4.19
0.25 of the way from Γ to C: -2.21 -1.83 -1.72 -1.59 -1.50 -1.37 -0.18 -0.10 1.28 1.42 2.05 2.19 2.59 3.16 3.16 3.46
0.5 of the way from Γ to C: -2.30 -1.92 -1.64 -1.60 -1.51 -1.40 -0.14 -0.05 1.36 1.45 1.86 2.13 2.53 3.13 3.18 3.79
0.75 of the way from Γ to C: -2.34 -2.03 -1.61 -1.59 -1.52 -1.40 -0.09 0.00 1.48 1.48 1.77 2.08 2.47 3.19 3.20 3.96
0.25 of the way from C_2 to Y_2: -2.32 -2.12 -1.62 -1.57 -1.54 -1.36 -0.04 0.03 1.49 1.60 1.76 2.05 2.45 3.18 3.31 3.98
0.5 of the way from C_2 to Y_2: -2.31 -2.13 -1.63 -1.56 -1.54 -1.36 -0.04 0.04 1.49 1.61 1.76 2.05 2.45 3.18 3.31 3.98
0.75 of the way from C_2 to Y_2: -2.31 -2.13 -1.63 -1.56 -1.54 -1.36 -0.04 0.04 1.49 1.61 1.76 2.05 2.45 3.18 3.32 3.98
0.25 of the way from Y_2 to Γ: -2.37 -2.06 -1.65 -1.53 -1.53 -1.39 -0.06 0.01 1.47 1.51 1.87 2.08 2.46 3.18 3.30 4.02
0.5 of the way from Y_2 to Γ: -2.36 -1.94 -1.69 -1.52 -1.50 -1.41 -0.12 -0.05 1.38 1.44 2.01 2.14 2.48 3.19 3.27 3.91
0.75 of the way from Y_2 to Γ: -2.23 -1.84 -1.74 -1.57 -1.49 -1.37 -0.17 -0.10 1.29 1.41 2.13 2.19 2.55 3.16 3.22 3.48
0.25 of the way from Γ to M_2: -2.22 -1.83 -1.76 -1.58 -1.51 -1.36 -0.17 -0.11 1.28 1.41 2.12 2.14 2.61 3.12 3.21 3.49
0.5 of the way from Γ to M_2: -2.30 -1.91 -1.76 -1.55 -1.55 -1.39 -0.10 -0.08 1.35 1.42 2.00 2.03 2.62 3.07 3.23 3.79
0.75 of the way from Γ to M_2: -2.36 -1.99 -1.76 -1.60 -1.52 -1.43 -0.04 -0.04 1.41 1.45 1.85 1.96 2.63 3.04 3.24 3.89
0.25 of the way from M_2 to D: -2.37 -2.02 -1.76 -1.62 -1.47 -1.47 -0.03 -0.01 1.41 1.50 1.78 1.94 2.62 3.05 3.23 3.90
0.5 of the way from M_2 to D: -2.35 -2.00 -1.74 -1.62 -1.48 -1.46 -0.04 -0.03 1.40 1.44 1.78 1.96 2.58 3.08 3.19 3.87
0.75 of the way from M_2 to D: -2.32 -1.97 -1.72 -1.62 -1.49 -1.44 -0.05 -0.04 1.37 1.39 1.80 1.99 2.53 3.13 3.14 3.85
0.25 of the way from D_2 to A: -2.23 -1.88 -1.62 -1.61 -1.53 -1.36 -0.14 -0.09 1.20 1.41 1.88 2.00 2.40 3.11 3.22 3.93
0.5 of the way from D_2 to A: -2.18 -1.83 -1.60 -1.56 -1.56 -1.31 -0.19 -0.12 1.13 1.46 1.93 1.95 2.39 3.19 3.22 4.07
0.75 of the way from D_2 to A: -2.15 -1.80 -1.59 -1.57 -1.52 -1.27 -0.22 -0.14 1.11 1.50 1.85 2.01 2.41 3.21 3.29 4.14
0.25 of the way from A to Γ: -2.16 -1.78 -1.61 -1.57 -1.51 -1.28 -0.23 -0.15 1.12 1.49 1.89 2.06 2.43 3.20 3.32 4.07
0.5 of the way from A to Γ: -2.18 -1.78 -1.67 -1.54 -1.54 -1.32 -0.21 -0.14 1.18 1.44 2.03 2.10 2.48 3.19 3.27 3.79
0.75 of the way from A to Γ: -2.18 -1.79 -1.73 -1.57 -1.51 -1.34 -0.20 -0.13 1.23 1.41 2.15 2.16 2.55 3.17 3.23 3.45
0.25 of the way from L_2 to Γ: -2.22 -1.88 -1.66 -1.58 -1.54 -1.36 -0.16 -0.07 1.17 1.58 1.68 2.12 2.46 3.08 3.23 3.86
0.5 of the way from L_2 to Γ: -2.22 -1.84 -1.69 -1.57 -1.54 -1.36 -0.17 -0.10 1.22 1.48 1.85 2.16 2.52 3.12 3.21 3.78
0.75 of the way from L_2 to Γ: -2.19 -1.81 -1.74 -1.58 -1.51 -1.35 -0.19 -0.12 1.25 1.42 2.07 2.19 2.58 3.15 3.20 3.47
0.25 of the way from Γ to V_2: -2.20 -1.82 -1.74 -1.58 -1.49 -1.36 -0.19 -0.11 1.27 1.41 2.11 2.20 2.59 3.15 3.19 3.41
0.5 of the way from Γ to V_2: -2.27 -1.87 -1.70 -1.58 -1.50 -1.38 -0.18 -0.07 1.31 1.43 1.98 2.17 2.57 3.13 3.18 3.68
0.75 of the way from Γ to V_2: -2.32 -1.92 -1.65 -1.58 -1.52 -1.39 -0.17 -0.04 1.37 1.46 1.84 2.13 2.57 3.07 3.20 4.00
The density of states per eV and atom, smeared by 0.1 eV, against the energy in eV from the valence top. An orbital's share counts only what lies in the atoms' spheres. Energies with no states are left out. Columns: total, F p, S p, Cs s, Cs p, Cs d, Re s, Re d.
-8.0: 2.48 0.01 0.00 0.00 2.17 0.00 0.00 0.00
-7.8: 0.37 0.00 0.00 0.00 0.32 0.00 0.00 0.00
-4.8: 0.03 0.00 0.00 0.00 0.00 0.00 0.00 0.00
-4.6: 0.33 0.00 0.06 0.00 0.01 0.00 0.05 0.01
-4.4: 0.39 0.00 0.06 0.00 0.01 0.00 0.04 0.05
-4.2: 1.66 0.02 0.22 0.00 0.03 0.00 0.01 0.60
-4.0: 1.19 0.03 0.17 0.00 0.02 0.00 0.04 0.35
-3.8: 1.18 0.08 0.13 0.00 0.02 0.00 0.07 0.39
-3.6: 1.40 0.44 0.12 0.01 0.04 0.01 0.01 0.27
-3.4: 1.28 0.75 0.04 0.00 0.07 0.01 0.00 0.07
-3.2: 1.34 0.71 0.08 0.01 0.05 0.01 0.00 0.06
-3.0: 1.52 0.61 0.13 0.00 0.06 0.01 0.00 0.11
-2.8: 0.30 0.08 0.04 0.00 0.02 0.00 0.00 0.03
-2.6: 0.46 0.01 0.09 0.00 0.02 0.00 0.00 0.01
-2.4: 1.04 0.02 0.22 0.00 0.04 0.01 0.00 0.03
-2.2: 0.38 0.01 0.08 0.00 0.02 0.00 0.00 0.03
-2.0: 0.36 0.00 0.06 0.00 0.01 0.00 0.01 0.07
-1.8: 0.49 0.00 0.10 0.00 0.01 0.00 0.01 0.05
-1.6: 1.32 0.00 0.34 0.00 0.02 0.01 0.00 0.02
-1.4: 0.82 0.00 0.22 0.00 0.01 0.01 0.00 0.00
-1.2: 0.13 0.00 0.04 0.00 0.00 0.00 0.00 0.00
-0.4: 0.03 0.00 0.01 0.00 0.00 0.00 0.00 0.01
-0.2: 0.56 0.00 0.09 0.00 0.01 0.01 0.00 0.14
0.0: 0.63 0.00 0.11 0.00 0.01 0.01 0.00 0.16
0.2: 0.03 0.00 0.01 0.00 0.00 0.00 0.00 0.01
1.0: 0.04 0.00 0.00 0.00 0.00 0.00 0.00 0.02
1.2: 0.28 0.00 0.03 0.00 0.00 0.00 0.00 0.11
1.4: 0.64 0.00 0.06 0.00 0.01 0.01 0.00 0.27
1.6: 0.34 0.00 0.03 0.00 0.00 0.00 0.00 0.14
1.8: 0.42 0.00 0.04 0.00 0.00 0.01 0.00 0.15
2.0: 0.53 0.00 0.05 0.00 0.00 0.01 0.00 0.19
2.2: 0.25 0.00 0.03 0.00 0.00 0.00 0.00 0.09
2.4: 0.33 0.00 0.02 0.00 0.00 0.01 0.00 0.13
2.6: 0.27 0.00 0.02 0.00 0.00 0.01 0.00 0.11
2.8: 0.02 0.00 0.00 0.00 0.00 0.00 0.00 0.01
3.0: 0.26 0.00 0.01 0.00 0.00 0.01 0.00 0.13
3.2: 0.84 0.00 0.05 0.01 0.01 0.02 0.00 0.40
3.4: 0.16 0.00 0.01 0.00 0.00 0.00 0.00 0.08
3.6: 0.01 0.00 0.00 0.00 0.00 0.00 0.00 0.00
3.8: 0.20 0.00 0.01 0.01 0.00 0.01 0.01 0.01
4.0: 0.28 0.00 0.01 0.01 0.00 0.02 0.01 0.01
4.2: 0.28 0.00 0.01 0.02 0.00 0.02 0.01 0.01
4.4: 0.43 0.00 0.01 0.03 0.01 0.07 0.00 0.01
4.6: 0.89 0.01 0.02 0.04 0.01 0.19 0.00 0.03
4.8: 0.94 0.01 0.02 0.05 0.02 0.19 0.01 0.03
5.0: 0.81 0.01 0.02 0.04 0.02 0.18 0.01 0.02
5.2: 0.85 0.01 0.02 0.04 0.02 0.19 0.00 0.02
5.4: 1.14 0.01 0.03 0.05 0.02 0.27 0.01 0.03

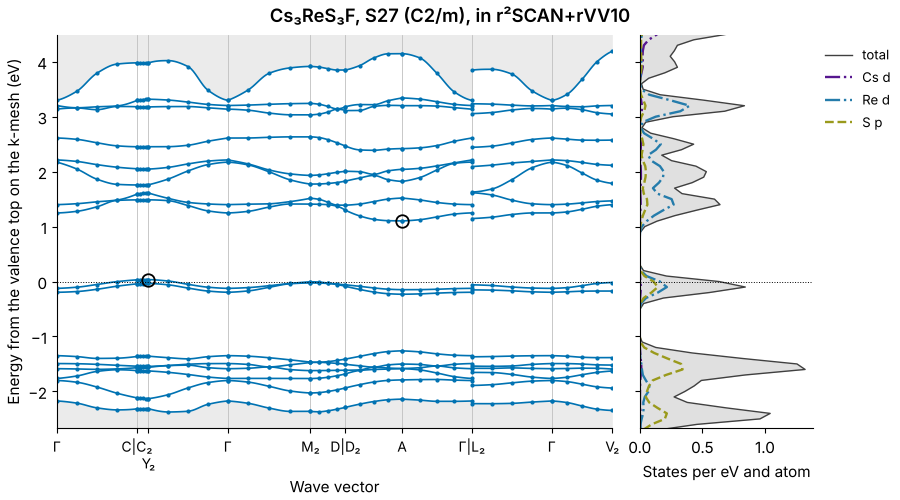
Bands and density of states of S27, in its cell of 16 atoms. The gap is 1.07 eV and indirect. The valence top lies at Y₂ with most weight on Re d, and the conduction bottom at A with most on Re d. Dots are calculated levels and lines join them in order of energy; only 16 bands round the valence top were kept, and any others lie in the grey areas. Rings mark the band edges.

S3, an ordered state, has 16 atoms in the cell that was calculated.
Its relaxation, from the learned potential's structure, with the volume in Å³/atom, the pressure in GPa, the largest force in eV/Å and the energy in meV/atom above the last step's:
29.624 +0.25 0.190 +0.98
30.221 -0.21 0.190 +0.54
30.107 +0.01 0.054 +0.13
30.058 +0.10 0.025 +0.02
30.095 +0.03 0.007 0.00
Relaxed:
Cm; a 15.616, b 7.893, c 8.015, α 90.0, β 102.9, γ 90.0
Cs 2a 0.376 0.000 0.457
Cs 2a 0.388 0.500 0.538
Cs 2a 0.163 0.000 0.077
Cs 2a 0.224 0.500 0.083
Cs 2a 0.152 0.500 0.520
Cs 2a 0.143 0.000 0.532
Re 4b 0.447 0.148 0.952
S 4b 0.039 0.284 0.789
S 4b 0.311 0.215 0.832
S 4b 0.494 0.768 0.219
F 4b 0.241 0.250 0.360
Cs has 6 or 8 S/F at 2.86–3.95 Å; Re has 3 S at 2.20 Å; Re–Re contacts of 2.34 Å.
By those neighbours, the Cs polyhedra share corners, edges and faces with one another and form a three-dimensional network; no two Re share an anion. All the bonds between cations and anions together form a three-dimensional network.

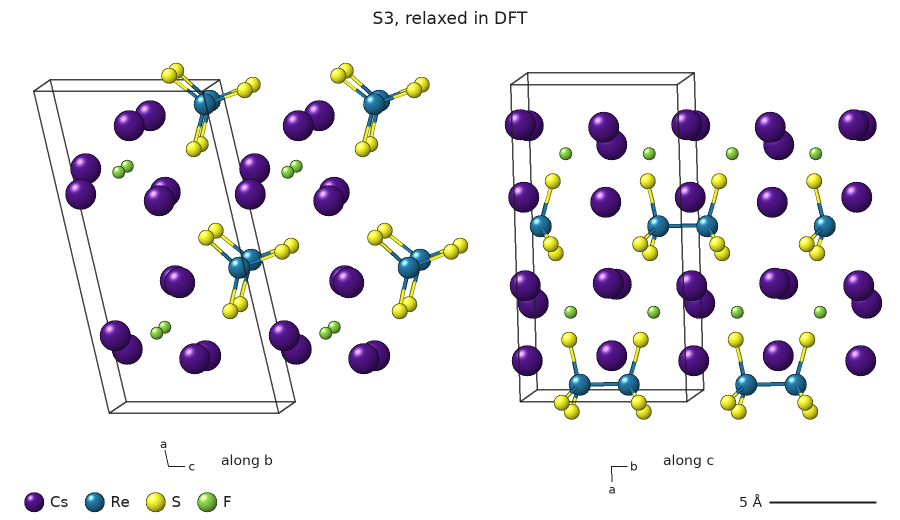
S3, relaxed in DFT, seen along b (left) and along c (right), with its conventional cell outlined. The bonds of Cs are left out.

Volume 30.09 Å³/atom. Energy 0.0 meV/atom above DFT's lowest, where the learned potential had +3.3 above its own lowest of these.
On the final k-mesh, 4×3×3, the largest force is 0.007 eV/Å.
The gap is 1.26 eV, and the smallest direct one 1.45 eV.
The valence top lies at V_2, and is, by the weights at the k-mesh's own edge, 59% Re d, 33% S p and 3% Cs p. Its inverse masses along x, y and z are 0.03, 0.86 and 0.05 per electron mass.
The conduction bottom lies at A, and is, by the weights at the k-mesh's own edge, 65% Re d, 18% S p, 7% Cs s and 4% Cs d. Its inverse masses along x, y and z are 0.77, 0.61 and 1.57 per electron mass.
The relaxation and the bands in r²SCAN+rVV10 took 2106 s on 16 CPU cores (AMD EPYC).
In our DFT code, on that code's own k-mesh, r²SCAN without rVV10 gives a gap of 1.39 eV and the hybrid with 25.8% exact exchange 2.85 eV. That share is 1/ε∞, with ε∞ = 3.88 from r²SCAN's linear response for this state. Adding the shift gives 2.72 eV.
The bands nearest the valence top, in eV from it:
Γ: -2.21 -1.64 -1.56 -1.45 -1.18 -1.12 -0.40 -0.33 1.74 1.90 1.94 1.94 3.07 3.12 3.36 3.52
C: -2.25 -1.98 -1.61 -1.44 -1.40 -1.25 -0.27 0.00 1.52 1.75 1.80 1.87 2.65 3.25 3.37 3.89
C_2: -2.25 -1.98 -1.61 -1.44 -1.40 -1.25 -0.27 0.00 1.52 1.75 1.80 1.87 2.65 3.25 3.37 3.89
Y_2: -2.27 -1.68 -1.62 -1.35 -1.23 -1.08 -0.45 -0.16 1.37 1.81 1.90 1.97 3.09 3.24 3.33 3.46
M_2: -2.19 -1.69 -1.55 -1.42 -1.18 -1.11 -0.45 -0.29 1.52 1.61 1.88 2.00 3.12 3.15 3.53 3.90
D: -2.12 -2.04 -1.59 -1.47 -1.41 -1.36 -0.26 -0.03 1.52 1.67 1.72 1.90 2.72 3.04 3.30 4.22
D_2: -2.12 -2.04 -1.59 -1.47 -1.41 -1.36 -0.26 -0.03 1.52 1.67 1.72 1.90 2.72 3.04 3.30 4.22
A: -2.19 -1.67 -1.54 -1.45 -1.14 -1.10 -0.41 -0.26 1.26 1.83 1.92 1.98 2.97 3.09 3.10 3.77
L_2: -2.09 -2.08 -1.58 -1.47 -1.41 -1.37 -0.25 -0.01 1.51 1.61 1.82 1.88 2.70 3.02 3.17 4.30
V_2: -2.14 -2.12 -1.60 -1.49 -1.43 -1.28 -0.24 0.00 1.63 1.71 1.82 1.85 2.63 3.16 3.38 4.00
0.1 of the way from Γ to C: -2.21 -1.65 -1.56 -1.45 -1.20 -1.13 -0.39 -0.32 1.74 1.89 1.93 1.94 3.07 3.08 3.39 3.52
0.2 of the way from Γ to C: -2.20 -1.70 -1.57 -1.44 -1.24 -1.16 -0.37 -0.28 1.74 1.87 1.91 1.94 3.00 3.08 3.47 3.52
0.3 of the way from Γ to C: -2.20 -1.77 -1.58 -1.42 -1.29 -1.19 -0.34 -0.23 1.74 1.84 1.89 1.93 2.90 3.08 3.48 3.60
0.4 of the way from Γ to C: -2.19 -1.86 -1.60 -1.41 -1.35 -1.23 -0.30 -0.17 1.73 1.81 1.85 1.92 2.81 3.10 3.46 3.73
0.5 of the way from Γ to C: -2.17 -1.95 -1.60 -1.42 -1.40 -1.26 -0.27 -0.11 1.71 1.78 1.83 1.91 2.73 3.12 3.44 3.85
0.6 of the way from Γ to C: -2.16 -2.04 -1.61 -1.46 -1.40 -1.28 -0.25 -0.06 1.68 1.76 1.81 1.90 2.67 3.15 3.42 3.95
0.7 of the way from Γ to C: -2.13 -2.12 -1.61 -1.49 -1.41 -1.28 -0.24 -0.02 1.64 1.74 1.80 1.88 2.63 3.18 3.40 4.00
0.8 of the way from Γ to C: -2.18 -2.09 -1.61 -1.49 -1.41 -1.28 -0.24 0.00 1.60 1.73 1.79 1.87 2.62 3.21 3.39 4.00
0.9 of the way from Γ to C: -2.22 -2.04 -1.61 -1.48 -1.41 -1.27 -0.25 0.01 1.56 1.74 1.79 1.87 2.62 3.23 3.37 3.96
0.1 of the way from C_2 to Y_2: -2.26 -1.94 -1.61 -1.42 -1.39 -1.24 -0.29 -0.02 1.50 1.77 1.80 1.87 2.68 3.26 3.38 3.84
0.2 of the way from C_2 to Y_2: -2.26 -1.90 -1.61 -1.39 -1.38 -1.22 -0.31 -0.03 1.48 1.78 1.81 1.88 2.71 3.26 3.38 3.79
0.3 of the way from C_2 to Y_2: -2.27 -1.86 -1.61 -1.38 -1.36 -1.20 -0.33 -0.05 1.46 1.80 1.82 1.90 2.76 3.25 3.40 3.73
0.4 of the way from C_2 to Y_2: -2.27 -1.82 -1.61 -1.37 -1.33 -1.18 -0.36 -0.07 1.44 1.80 1.83 1.91 2.80 3.25 3.41 3.67
0.5 of the way from C_2 to Y_2: -2.27 -1.78 -1.61 -1.36 -1.31 -1.16 -0.38 -0.09 1.42 1.81 1.85 1.92 2.86 3.25 3.42 3.60
0.6 of the way from C_2 to Y_2: -2.27 -1.75 -1.61 -1.36 -1.28 -1.13 -0.40 -0.12 1.40 1.81 1.86 1.94 2.91 3.25 3.43 3.53
0.7 of the way from C_2 to Y_2: -2.27 -1.72 -1.61 -1.36 -1.26 -1.11 -0.42 -0.13 1.39 1.81 1.88 1.95 2.97 3.24 3.44 3.47
0.8 of the way from C_2 to Y_2: -2.27 -1.70 -1.61 -1.35 -1.24 -1.10 -0.43 -0.15 1.38 1.81 1.89 1.96 3.02 3.24 3.40 3.45
0.9 of the way from C_2 to Y_2: -2.27 -1.68 -1.62 -1.35 -1.23 -1.09 -0.44 -0.16 1.37 1.81 1.90 1.97 3.07 3.24 3.35 3.45
0.1 of the way from Y_2 to Γ: -2.27 -1.68 -1.62 -1.35 -1.23 -1.08 -0.45 -0.16 1.38 1.81 1.90 1.97 3.09 3.25 3.34 3.45
0.2 of the way from Y_2 to Γ: -2.26 -1.67 -1.61 -1.36 -1.22 -1.09 -0.44 -0.17 1.41 1.81 1.89 1.98 3.09 3.25 3.37 3.43
0.3 of the way from Y_2 to Γ: -2.26 -1.67 -1.61 -1.37 -1.21 -1.09 -0.44 -0.19 1.45 1.81 1.88 1.98 3.09 3.25 3.41 3.41
0.4 of the way from Y_2 to Γ: -2.25 -1.67 -1.60 -1.39 -1.21 -1.09 -0.43 -0.21 1.51 1.82 1.87 1.99 3.09 3.24 3.41 3.44
0.5 of the way from Y_2 to Γ: -2.24 -1.66 -1.59 -1.40 -1.20 -1.10 -0.43 -0.24 1.58 1.82 1.87 1.99 3.09 3.21 3.42 3.47
0.6 of the way from Y_2 to Γ: -2.23 -1.65 -1.58 -1.42 -1.19 -1.11 -0.42 -0.27 1.64 1.84 1.87 1.98 3.09 3.17 3.45 3.47
0.7 of the way from Y_2 to Γ: -2.22 -1.65 -1.57 -1.43 -1.19 -1.11 -0.41 -0.29 1.69 1.86 1.87 1.97 3.09 3.14 3.44 3.47
0.8 of the way from Y_2 to Γ: -2.21 -1.64 -1.56 -1.44 -1.19 -1.12 -0.41 -0.31 1.72 1.88 1.90 1.96 3.08 3.12 3.40 3.50
0.9 of the way from Y_2 to Γ: -2.21 -1.64 -1.56 -1.45 -1.18 -1.12 -0.40 -0.33 1.74 1.89 1.93 1.95 3.07 3.12 3.37 3.51
0.1 of the way from Γ to M_2: -2.21 -1.64 -1.56 -1.45 -1.18 -1.12 -0.40 -0.33 1.74 1.90 1.93 1.94 3.07 3.12 3.38 3.51
0.2 of the way from Γ to M_2: -2.20 -1.65 -1.56 -1.45 -1.18 -1.11 -0.40 -0.33 1.72 1.89 1.90 1.95 3.08 3.14 3.44 3.49
0.3 of the way from Γ to M_2: -2.20 -1.66 -1.55 -1.44 -1.18 -1.11 -0.40 -0.32 1.69 1.84 1.89 1.96 3.09 3.17 3.46 3.51
0.4 of the way from Γ to M_2: -2.20 -1.67 -1.55 -1.44 -1.18 -1.10 -0.41 -0.31 1.65 1.78 1.89 1.97 3.10 3.21 3.42 3.60
0.5 of the way from Γ to M_2: -2.19 -1.68 -1.55 -1.43 -1.18 -1.10 -0.42 -0.30 1.62 1.73 1.89 1.98 3.11 3.24 3.39 3.67
0.6 of the way from Γ to M_2: -2.19 -1.69 -1.55 -1.43 -1.18 -1.10 -0.42 -0.30 1.58 1.69 1.88 1.99 3.12 3.23 3.40 3.74
0.7 of the way from Γ to M_2: -2.19 -1.69 -1.55 -1.42 -1.18 -1.10 -0.43 -0.29 1.55 1.65 1.88 1.99 3.13 3.20 3.45 3.80
0.8 of the way from Γ to M_2: -2.19 -1.69 -1.55 -1.42 -1.18 -1.10 -0.44 -0.29 1.53 1.63 1.88 2.00 3.13 3.16 3.49 3.85
0.9 of the way from Γ to M_2: -2.19 -1.69 -1.55 -1.42 -1.18 -1.11 -0.45 -0.29 1.52 1.61 1.88 2.00 3.13 3.15 3.52 3.88
0.1 of the way from M_2 to D: -2.19 -1.70 -1.56 -1.42 -1.18 -1.11 -0.44 -0.28 1.52 1.61 1.87 2.00 3.12 3.13 3.53 3.91
0.2 of the way from M_2 to D: -2.19 -1.72 -1.56 -1.42 -1.20 -1.13 -0.43 -0.27 1.52 1.61 1.86 2.00 3.10 3.12 3.52 3.94
0.3 of the way from M_2 to D: -2.18 -1.74 -1.56 -1.42 -1.22 -1.16 -0.41 -0.24 1.53 1.62 1.85 1.99 3.05 3.11 3.50 3.98
0.4 of the way from M_2 to D: -2.18 -1.77 -1.57 -1.41 -1.25 -1.20 -0.39 -0.21 1.53 1.62 1.82 1.97 3.00 3.10 3.48 4.03
0.5 of the way from M_2 to D: -2.17 -1.82 -1.57 -1.41 -1.29 -1.24 -0.36 -0.17 1.54 1.64 1.80 1.96 2.94 3.09 3.45 4.08
0.6 of the way from M_2 to D: -2.17 -1.86 -1.57 -1.42 -1.32 -1.28 -0.34 -0.14 1.54 1.65 1.77 1.94 2.88 3.08 3.43 4.12
0.7 of the way from M_2 to D: -2.16 -1.91 -1.58 -1.42 -1.35 -1.31 -0.31 -0.10 1.54 1.66 1.74 1.93 2.83 3.06 3.40 4.16
0.8 of the way from M_2 to D: -2.15 -1.95 -1.58 -1.44 -1.38 -1.33 -0.29 -0.07 1.54 1.68 1.71 1.91 2.79 3.05 3.37 4.19
0.9 of the way from M_2 to D: -2.13 -2.00 -1.58 -1.46 -1.39 -1.35 -0.27 -0.05 1.54 1.69 1.70 1.90 2.75 3.04 3.34 4.21
0.1 of the way from D_2 to A: -2.10 -2.08 -1.59 -1.48 -1.41 -1.36 -0.25 -0.02 1.50 1.66 1.75 1.89 2.70 3.03 3.25 4.23
0.2 of the way from D_2 to A: -2.12 -2.05 -1.58 -1.47 -1.40 -1.37 -0.25 -0.02 1.47 1.67 1.77 1.90 2.70 3.02 3.21 4.23
0.3 of the way from D_2 to A: -2.14 -2.00 -1.58 -1.45 -1.38 -1.36 -0.26 -0.03 1.43 1.68 1.80 1.91 2.71 3.02 3.16 4.20
0.4 of the way from D_2 to A: -2.16 -1.95 -1.58 -1.43 -1.36 -1.34 -0.27 -0.06 1.39 1.70 1.84 1.92 2.75 3.02 3.12 4.16
0.5 of the way from D_2 to A: -2.17 -1.88 -1.57 -1.42 -1.32 -1.29 -0.30 -0.10 1.36 1.72 1.87 1.93 2.80 3.02 3.09 4.10
0.6 of the way from D_2 to A: -2.18 -1.82 -1.56 -1.43 -1.27 -1.24 -0.33 -0.14 1.32 1.75 1.90 1.94 2.87 3.02 3.07 4.03
0.7 of the way from D_2 to A: -2.19 -1.76 -1.55 -1.44 -1.22 -1.19 -0.36 -0.18 1.30 1.78 1.92 1.95 2.94 3.01 3.07 3.94
0.8 of the way from D_2 to A: -2.19 -1.71 -1.55 -1.44 -1.18 -1.14 -0.39 -0.22 1.27 1.80 1.92 1.96 2.97 3.03 3.08 3.86
0.9 of the way from D_2 to A: -2.19 -1.68 -1.54 -1.45 -1.15 -1.11 -0.41 -0.25 1.26 1.82 1.92 1.98 2.97 3.08 3.09 3.80
0.1 of the way from A to Γ: -2.19 -1.67 -1.54 -1.45 -1.14 -1.10 -0.41 -0.26 1.27 1.83 1.92 1.98 2.98 3.09 3.11 3.77
0.2 of the way from A to Γ: -2.19 -1.67 -1.54 -1.45 -1.15 -1.09 -0.41 -0.27 1.29 1.84 1.92 1.98 2.98 3.09 3.12 3.74
0.3 of the way from A to Γ: -2.20 -1.66 -1.54 -1.45 -1.16 -1.09 -0.41 -0.27 1.34 1.84 1.92 1.98 3.00 3.09 3.16 3.71
0.4 of the way from A to Γ: -2.20 -1.66 -1.54 -1.45 -1.17 -1.09 -0.41 -0.28 1.40 1.85 1.92 1.97 3.01 3.10 3.20 3.65
0.5 of the way from A to Γ: -2.20 -1.66 -1.55 -1.45 -1.17 -1.10 -0.40 -0.30 1.47 1.86 1.93 1.97 3.02 3.10 3.26 3.59
0.6 of the way from A to Γ: -2.20 -1.65 -1.55 -1.45 -1.18 -1.10 -0.40 -0.31 1.55 1.87 1.93 1.96 3.04 3.11 3.32 3.52
0.7 of the way from A to Γ: -2.21 -1.64 -1.55 -1.45 -1.18 -1.11 -0.40 -0.32 1.62 1.88 1.93 1.96 3.05 3.11 3.39 3.46
0.8 of the way from A to Γ: -2.21 -1.64 -1.56 -1.45 -1.18 -1.11 -0.40 -0.33 1.69 1.89 1.94 1.95 3.06 3.11 3.41 3.46
0.9 of the way from A to Γ: -2.21 -1.64 -1.56 -1.45 -1.18 -1.12 -0.40 -0.33 1.73 1.90 1.94 1.94 3.06 3.12 3.37 3.50
0.1 of the way from L_2 to Γ: -2.11 -2.05 -1.58 -1.47 -1.41 -1.36 -0.25 -0.02 1.51 1.62 1.82 1.88 2.70 3.04 3.16 4.28
0.2 of the way from L_2 to Γ: -2.13 -2.01 -1.58 -1.46 -1.39 -1.35 -0.26 -0.04 1.51 1.64 1.83 1.88 2.72 3.06 3.16 4.23
0.3 of the way from L_2 to Γ: -2.15 -1.96 -1.58 -1.44 -1.37 -1.32 -0.27 -0.07 1.52 1.68 1.85 1.88 2.76 3.10 3.16 4.14
0.4 of the way from L_2 to Γ: -2.16 -1.91 -1.58 -1.43 -1.35 -1.28 -0.29 -0.12 1.54 1.73 1.86 1.89 2.80 3.12 3.20 4.03
0.5 of the way from L_2 to Γ: -2.17 -1.85 -1.58 -1.43 -1.32 -1.24 -0.31 -0.17 1.58 1.77 1.88 1.90 2.85 3.11 3.26 3.90
0.6 of the way from L_2 to Γ: -2.18 -1.79 -1.57 -1.43 -1.28 -1.20 -0.33 -0.21 1.62 1.81 1.89 1.91 2.91 3.10 3.33 3.76
0.7 of the way from L_2 to Γ: -2.19 -1.73 -1.57 -1.44 -1.25 -1.17 -0.35 -0.26 1.66 1.85 1.91 1.92 2.97 3.09 3.40 3.62
0.8 of the way from L_2 to Γ: -2.20 -1.68 -1.56 -1.44 -1.22 -1.14 -0.38 -0.30 1.70 1.88 1.92 1.93 3.03 3.08 3.46 3.50
0.9 of the way from L_2 to Γ: -2.21 -1.65 -1.56 -1.45 -1.19 -1.12 -0.39 -0.32 1.73 1.89 1.93 1.94 3.07 3.10 3.40 3.51
0.1 of the way from Γ to V_2: -2.21 -1.65 -1.56 -1.45 -1.19 -1.12 -0.39 -0.32 1.74 1.89 1.94 1.94 3.07 3.09 3.38 3.52
0.2 of the way from Γ to V_2: -2.21 -1.68 -1.57 -1.44 -1.22 -1.14 -0.38 -0.29 1.74 1.88 1.92 1.93 3.03 3.08 3.45 3.51
0.3 of the way from Γ to V_2: -2.21 -1.72 -1.58 -1.43 -1.26 -1.17 -0.36 -0.25 1.73 1.85 1.91 1.92 2.96 3.09 3.48 3.55
0.4 of the way from Γ to V_2: -2.20 -1.78 -1.59 -1.42 -1.30 -1.19 -0.34 -0.20 1.72 1.82 1.89 1.91 2.89 3.10 3.46 3.65
0.5 of the way from Γ to V_2: -2.20 -1.85 -1.59 -1.41 -1.35 -1.22 -0.31 -0.15 1.71 1.79 1.86 1.90 2.82 3.12 3.44 3.75
0.6 of the way from Γ to V_2: -2.19 -1.92 -1.60 -1.42 -1.39 -1.25 -0.29 -0.10 1.69 1.77 1.84 1.88 2.75 3.13 3.42 3.85
0.7 of the way from Γ to V_2: -2.19 -1.99 -1.60 -1.44 -1.41 -1.26 -0.27 -0.06 1.67 1.74 1.83 1.87 2.70 3.14 3.40 3.92
0.8 of the way from Γ to V_2: -2.18 -2.04 -1.60 -1.47 -1.42 -1.27 -0.25 -0.03 1.65 1.72 1.82 1.86 2.66 3.15 3.39 3.96
0.9 of the way from Γ to V_2: -2.16 -2.09 -1.60 -1.48 -1.42 -1.28 -0.24 -0.01 1.64 1.71 1.82 1.85 2.64 3.16 3.39 3.99
The density of states per eV and atom, smeared by 0.1 eV, against the energy in eV from the valence top. An orbital's share counts only what lies in the atoms' spheres. Energies with no states are left out. Columns: total, F p, S p, Cs s, Cs p, Cs d, Re s, Re d.
-8.0: 2.03 0.01 0.00 0.00 1.78 0.00 0.00 0.00
-7.8: 0.74 0.00 0.00 0.00 0.66 0.00 0.00 0.00
-7.6: 0.03 0.00 0.00 0.00 0.03 0.00 0.00 0.00
-4.8: 0.04 0.00 0.01 0.00 0.00 0.00 0.01 0.00
-4.6: 0.39 0.00 0.07 0.00 0.01 0.00 0.06 0.01
-4.4: 0.36 0.00 0.06 0.00 0.01 0.00 0.03 0.06
-4.2: 1.39 0.02 0.20 0.00 0.03 0.00 0.02 0.44
-4.0: 1.59 0.03 0.23 0.00 0.03 0.01 0.05 0.45
-3.8: 1.07 0.04 0.18 0.00 0.02 0.00 0.01 0.30
-3.6: 0.78 0.18 0.06 0.00 0.02 0.00 0.03 0.21
-3.4: 2.36 1.45 0.05 0.01 0.09 0.02 0.03 0.15
-3.2: 1.34 0.90 0.02 0.01 0.07 0.01 0.01 0.04
-3.0: 0.22 0.05 0.03 0.00 0.01 0.00 0.00 0.02
-2.8: 0.92 0.05 0.17 0.00 0.03 0.00 0.00 0.10
-2.6: 0.97 0.03 0.20 0.00 0.03 0.01 0.00 0.04
-2.4: 0.49 0.01 0.10 0.00 0.02 0.00 0.00 0.02
-2.2: 0.54 0.00 0.08 0.00 0.01 0.00 0.02 0.11
-2.0: 0.27 0.00 0.05 0.00 0.01 0.00 0.00 0.04
-1.8: 0.33 0.00 0.07 0.00 0.01 0.00 0.00 0.02
-1.6: 0.76 0.01 0.19 0.00 0.02 0.01 0.00 0.01
-1.4: 1.04 0.01 0.27 0.00 0.02 0.01 0.00 0.03
-1.2: 0.65 0.00 0.17 0.00 0.01 0.00 0.00 0.03
-1.0: 0.12 0.00 0.03 0.00 0.00 0.00 0.00 0.01
-0.6: 0.04 0.00 0.00 0.00 0.00 0.00 0.00 0.01
-0.4: 0.40 0.00 0.06 0.00 0.01 0.00 0.00 0.12
-0.2: 0.54 0.00 0.08 0.00 0.01 0.00 0.00 0.16
0.0: 0.26 0.00 0.04 0.00 0.00 0.00 0.00 0.07
0.2: 0.02 0.00 0.00 0.00 0.00 0.00 0.00 0.00
1.2: 0.02 0.00 0.00 0.00 0.00 0.00 0.00 0.01
1.4: 0.26 0.00 0.02 0.00 0.00 0.01 0.00 0.08
1.6: 0.57 0.00 0.06 0.01 0.01 0.01 0.00 0.21
1.8: 1.09 0.00 0.11 0.01 0.01 0.01 0.00 0.44
2.0: 0.53 0.00 0.06 0.00 0.00 0.01 0.00 0.23
2.2: 0.02 0.00 0.00 0.00 0.00 0.00 0.00 0.01
2.4: 0.01 0.00 0.00 0.00 0.00 0.00 0.00 0.00
2.6: 0.12 0.00 0.01 0.00 0.00 0.00 0.00 0.05
2.8: 0.28 0.00 0.02 0.00 0.00 0.01 0.00 0.11
3.0: 0.44 0.00 0.02 0.00 0.00 0.01 0.00 0.21
3.2: 0.68 0.00 0.04 0.00 0.01 0.02 0.00 0.32
3.4: 0.35 0.00 0.02 0.00 0.00 0.01 0.00 0.15
3.6: 0.13 0.00 0.01 0.00 0.00 0.01 0.00 0.03
3.8: 0.19 0.00 0.01 0.01 0.00 0.02 0.01 0.01
4.0: 0.29 0.00 0.01 0.01 0.00 0.04 0.01 0.01
4.2: 0.32 0.00 0.01 0.01 0.00 0.07 0.01 0.01
4.4: 0.41 0.00 0.01 0.02 0.01 0.10 0.00 0.01
4.6: 0.63 0.00 0.01 0.04 0.01 0.17 0.00 0.01
4.8: 0.86 0.01 0.01 0.05 0.01 0.22 0.01 0.01
5.0: 0.89 0.01 0.01 0.05 0.02 0.22 0.01 0.02
5.2: 0.89 0.01 0.02 0.05 0.02 0.23 0.01 0.02
5.4: 0.93 0.01 0.02 0.05 0.02 0.24 0.01 0.02
5.6: 1.00 0.01 0.03 0.06 0.02 0.27 0.00 0.02
5.8: 1.08 0.01 0.03 0.06 0.03 0.29 0.01 0.02
6.0: 0.93 0.01 0.02 0.04 0.02 0.26 0.00 0.02
6.2: 0.98 0.01 0.03 0.04 0.03 0.28 0.01 0.02
6.4: 0.96 0.01 0.02 0.05 0.03 0.27 0.01 0.02
6.6: 0.89 0.01 0.02 0.04 0.03 0.25 0.00 0.02
6.8: 0.90 0.01 0.02 0.03 0.03 0.26 0.00 0.02
7.0: 0.98 0.01 0.03 0.03 0.03 0.29 0.00 0.02
7.2: 1.03 0.01 0.03 0.03 0.03 0.31 0.00 0.02
7.4: 0.99 0.01 0.03 0.03 0.03 0.31 0.00 0.02

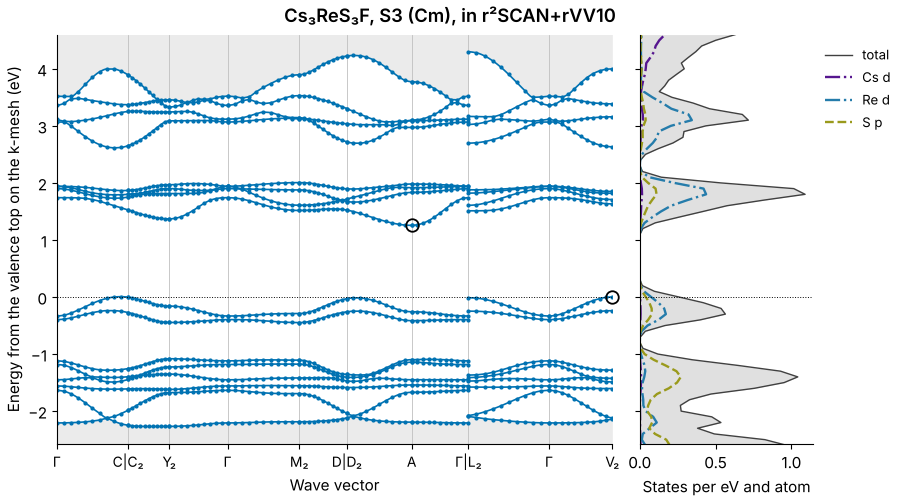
Bands and density of states of S3, in its cell of 16 atoms. The gap is 1.26 eV and indirect. The valence top lies at V₂ with most weight on Re d, and the conduction bottom at A with most on Re d. Dots are calculated levels and lines join them in order of energy; only 16 bands round the valence top were kept, and any others lie in the grey areas. Rings mark the band edges.

S4, an ordered state, has 32 atoms in the cell that was calculated.
Its relaxation, from the learned potential's structure, with the volume in Å³/atom, the pressure in GPa, the largest force in eV/Å and the energy in meV/atom above the last step's:
30.675 +0.28 0.225 +1.18
31.293 -0.15 0.199 +0.52
31.202 +0.07 0.049 +0.01
31.216 +0.03 0.007 0.00
Relaxed:
Pmn21; a 7.898, b 8.366, c 15.117, α 90.0, β 90.0, γ 90.0
Cs 2a 0.500 0.776 0.287
Cs 2a 0.000 0.750 0.255
Cs 2a 0.000 0.679 0.011
Cs 2a 0.500 0.628 0.040
Cs 2a 0.000 0.286 0.163
Cs 2a 0.500 0.296 0.215
Re 4b 0.648 0.063 0.980
S 4b 0.280 0.972 0.111
S 4b 0.775 0.688 0.459
S 4b 0.216 0.098 0.371
F 4b 0.253 0.548 0.177
Cs has 6 or 8 S/F at 2.87–3.91 Å; Re has 3 S at 2.19–2.20 Å; Re–Re contacts of 2.34 Å.
By those neighbours, the Cs polyhedra share corners, edges and faces with one another and form a three-dimensional network; no two Re share an anion. All the bonds between cations and anions together form a three-dimensional network.

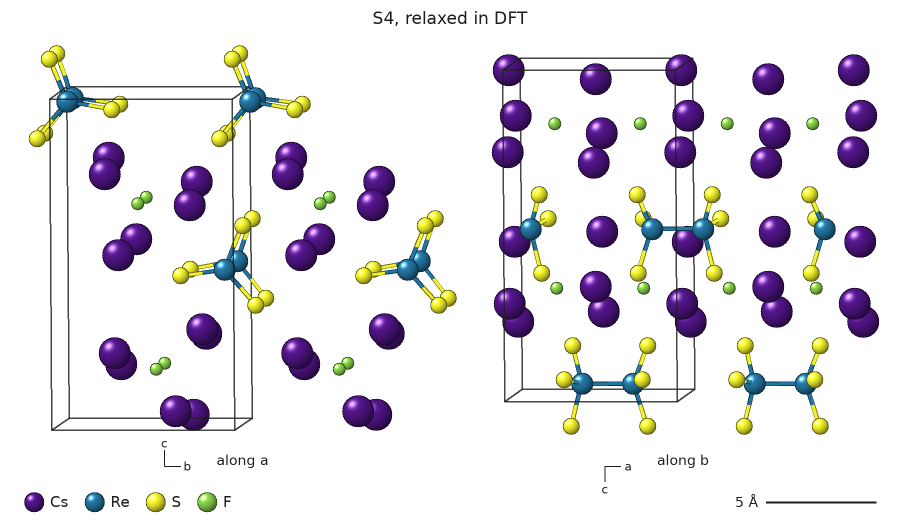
S4, relaxed in DFT, seen along a (left) and along b (right), with its conventional cell outlined. The bonds of Cs are left out.

Volume 31.22 Å³/atom. Energy +4.7 meV/atom above DFT's lowest, where the learned potential had +3.5 above its own lowest of these.
On the final k-mesh, 3×3×2, the largest force is 0.020 eV/Å.
The gap is 1.37 eV, and the smallest direct one 1.49 eV.
The valence top lies at S, and is, by the weights at the k-mesh's own edge, 59% Re d, 32% S p and 4% Cs p, 2-fold degenerate or nearly so. Its inverse masses along x, y and z, as a mean over those bands, are 0.72, 0.02 and 0.00 per electron mass.
The conduction bottom lies at Y, and is, by the weights at the k-mesh's own edge, 67% Re d, 18% S p, 6% Cs d and 3% Cs s, 2-fold degenerate or nearly so. Its inverse masses along x, y and z, as a mean over those bands, are 0.52, 1.00 and 0.49 per electron mass.
The relaxation and the bands in r²SCAN+rVV10 took 3469 s on 16 CPU cores (AMD EPYC).
In our DFT code, on that code's own k-mesh, r²SCAN without rVV10 gives a gap of 1.39 eV and the hybrid with 25.8% exact exchange 2.85 eV. That share is 1/ε∞, with ε∞ = 3.88 from r²SCAN's linear response for S3, since this one's own ε∞ wasn't calculated. Adding the shift gives 2.83 eV.
The bands nearest the valence top, in eV from it:
Γ: -1.14 -1.12 -1.09 -1.08 -0.30 -0.28 -0.26 -0.14 1.49 1.65 1.87 1.95 2.00 2.03 2.10 2.10
X: -1.34 -1.34 -1.29 -1.29 -0.07 -0.07 0.01 0.01 1.70 1.70 1.76 1.76 1.91 1.91 1.99 1.99
S: -1.32 -1.32 -1.28 -1.28 -0.10 -0.10 0.02 0.02 1.60 1.60 1.65 1.65 1.83 1.83 1.93 1.93
Y: -1.13 -1.13 -1.05 -1.04 -0.35 -0.28 -0.25 -0.14 1.39 1.39 1.62 1.95 1.97 2.02 2.10 2.11
Z: -1.13 -1.13 -1.07 -1.07 -0.31 -0.31 -0.18 -0.18 1.63 1.63 1.87 1.87 1.93 1.93 2.14 2.14
U: -1.38 -1.38 -1.30 -1.30 -0.07 -0.07 0.01 0.01 1.70 1.70 1.75 1.75 1.89 1.89 2.01 2.01
R: -1.35 -1.35 -1.28 -1.28 -0.09 -0.09 0.02 0.02 1.57 1.57 1.68 1.68 1.84 1.84 1.93 1.93
T: -1.13 -1.13 -1.04 -1.04 -0.33 -0.33 -0.18 -0.18 1.42 1.42 1.76 1.76 1.94 1.94 2.15 2.15
0.5 of the way from Γ to X: -1.28 -1.26 -1.24 -1.22 -0.18 -0.16 -0.13 -0.05 1.56 1.68 1.84 1.89 1.90 2.02 2.02 2.03
0.5 of the way from X to S: -1.34 -1.34 -1.28 -1.28 -0.09 -0.09 0.02 0.02 1.65 1.65 1.73 1.73 1.85 1.85 1.96 1.96
0.5 of the way from S to Y: -1.27 -1.26 -1.20 -1.18 -0.22 -0.17 -0.12 -0.03 1.46 1.46 1.68 1.83 1.86 1.98 2.01 2.01
0.5 of the way from Y to Γ: -1.13 -1.12 -1.07 -1.06 -0.34 -0.28 -0.25 -0.14 1.44 1.54 1.70 1.95 2.00 2.03 2.06 2.12
0.5 of the way from Γ to Z: -1.14 -1.12 -1.08 -1.08 -0.32 -0.29 -0.23 -0.15 1.53 1.66 1.87 1.93 1.96 1.96 2.12 2.12
0.5 of the way from Z to U: -1.26 -1.26 -1.22 -1.22 -0.18 -0.18 -0.08 -0.08 1.67 1.67 1.83 1.83 1.91 1.91 2.06 2.06
0.5 of the way from U to R: -1.36 -1.36 -1.28 -1.28 -0.09 -0.09 0.02 0.02 1.64 1.64 1.71 1.71 1.86 1.86 1.97 1.97
0.5 of the way from R to T: -1.27 -1.27 -1.18 -1.18 -0.20 -0.20 -0.07 -0.07 1.48 1.48 1.77 1.77 1.86 1.86 2.04 2.04
0.5 of the way from T to Z: -1.13 -1.13 -1.05 -1.05 -0.33 -0.33 -0.18 -0.18 1.54 1.54 1.80 1.80 1.94 1.94 2.14 2.14
0.5 of the way from X to U: -1.36 -1.36 -1.30 -1.30 -0.07 -0.07 0.01 0.01 1.70 1.70 1.75 1.75 1.90 1.90 2.00 2.00
0.5 of the way from Y to T: -1.13 -1.13 -1.05 -1.04 -0.35 -0.30 -0.22 -0.14 1.40 1.41 1.65 1.90 1.94 1.98 2.12 2.14
0.5 of the way from S to R: -1.33 -1.33 -1.28 -1.28 -0.10 -0.10 0.02 0.02 1.58 1.58 1.66 1.66 1.84 1.84 1.93 1.93
The density of states per eV and atom, smeared by 0.1 eV, against the energy in eV from the valence top. An orbital's share counts only what lies in the atoms' spheres. Energies with no states are left out. Columns: total, F p, S p, Cs s, Cs p, Cs d, Re s, Re d.
-8.0: 2.29 0.01 0.00 0.00 1.98 0.00 0.00 0.00
-7.8: 1.53 0.01 0.00 0.00 1.34 0.00 0.00 0.00
-7.6: 0.26 0.00 0.00 0.00 0.23 0.00 0.00 0.00
-4.6: 0.22 0.00 0.04 0.00 0.01 0.00 0.03 0.01
-4.4: 0.42 0.00 0.07 0.00 0.01 0.00 0.06 0.03
-4.2: 0.81 0.01 0.12 0.00 0.02 0.00 0.01 0.26
-4.0: 1.81 0.01 0.25 0.00 0.04 0.00 0.04 0.56
-3.8: 1.15 0.02 0.19 0.00 0.02 0.00 0.03 0.31
-3.6: 0.77 0.01 0.11 0.00 0.01 0.00 0.02 0.26
-3.4: 0.49 0.07 0.03 0.00 0.01 0.00 0.04 0.19
-3.2: 1.80 1.19 0.03 0.01 0.06 0.02 0.00 0.04
-3.0: 1.81 1.22 0.03 0.01 0.08 0.02 0.00 0.03
-2.8: 0.77 0.14 0.12 0.00 0.03 0.00 0.00 0.08
-2.6: 0.82 0.06 0.15 0.00 0.03 0.00 0.00 0.07
-2.4: 0.86 0.04 0.18 0.00 0.04 0.01 0.00 0.01
-2.2: 0.47 0.01 0.08 0.00 0.02 0.00 0.01 0.08
-2.0: 0.46 0.00 0.08 0.00 0.01 0.00 0.01 0.08
-1.8: 0.32 0.00 0.07 0.00 0.01 0.00 0.00 0.02
-1.6: 0.62 0.01 0.15 0.00 0.01 0.01 0.00 0.02
-1.4: 0.99 0.01 0.26 0.00 0.02 0.01 0.00 0.03
-1.2: 0.78 0.00 0.20 0.00 0.01 0.01 0.00 0.03
-1.0: 0.22 0.00 0.06 0.00 0.00 0.00 0.00 0.01
-0.8: 0.01 0.00 0.00 0.00 0.00 0.00 0.00 0.00
-0.4: 0.15 0.00 0.02 0.00 0.00 0.00 0.00 0.05
-0.2: 0.59 0.00 0.08 0.00 0.01 0.01 0.00 0.18
0.0: 0.48 0.00 0.07 0.00 0.01 0.00 0.00 0.14
0.2: 0.03 0.00 0.00 0.00 0.00 0.00 0.00 0.01
1.2: 0.01 0.00 0.00 0.00 0.00 0.00 0.00 0.00
1.4: 0.18 0.00 0.01 0.00 0.00 0.00 0.00 0.05
1.6: 0.50 0.00 0.05 0.01 0.01 0.01 0.00 0.17
1.8: 0.82 0.00 0.08 0.01 0.01 0.01 0.00 0.31
2.0: 0.81 0.00 0.09 0.00 0.01 0.01 0.00 0.34
2.2: 0.19 0.00 0.02 0.00 0.00 0.00 0.00 0.08
2.6: 0.08 0.00 0.01 0.00 0.00 0.00 0.00 0.03
2.8: 0.31 0.00 0.02 0.00 0.00 0.01 0.00 0.12
3.0: 0.14 0.00 0.01 0.00 0.00 0.00 0.00 0.06
3.2: 0.82 0.00 0.05 0.01 0.01 0.02 0.00 0.38
3.4: 0.56 0.00 0.03 0.01 0.00 0.02 0.00 0.24
3.6: 0.16 0.00 0.01 0.01 0.00 0.01 0.01 0.02
3.8: 0.11 0.00 0.00 0.01 0.00 0.01 0.00 0.01
4.0: 0.36 0.00 0.01 0.02 0.01 0.04 0.01 0.02
4.2: 0.48 0.00 0.02 0.02 0.01 0.07 0.01 0.02
4.4: 0.47 0.00 0.02 0.02 0.01 0.07 0.01 0.01
4.6: 0.48 0.00 0.01 0.02 0.01 0.10 0.00 0.01
4.8: 0.63 0.00 0.01 0.03 0.01 0.16 0.00 0.01
5.0: 0.63 0.01 0.01 0.03 0.01 0.17 0.00 0.01
5.2: 0.69 0.01 0.01 0.04 0.01 0.17 0.00 0.02
5.4: 0.90 0.01 0.02 0.05 0.02 0.23 0.00 0.02

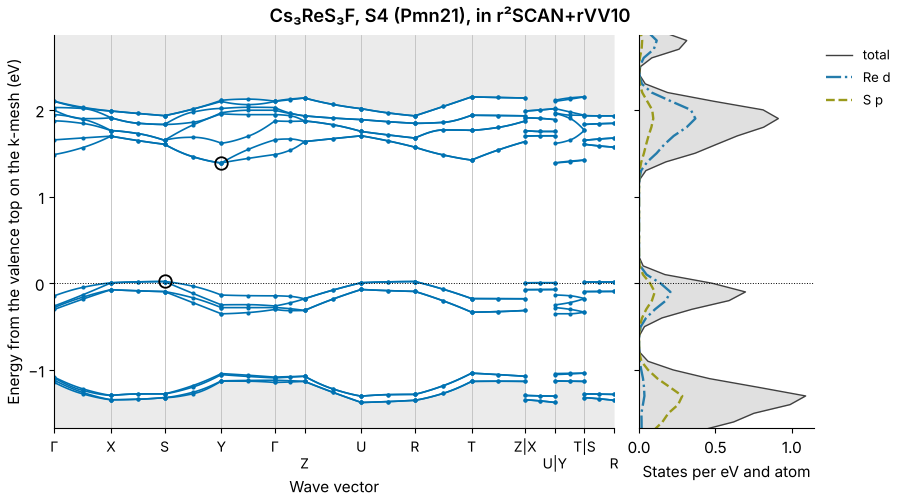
Bands and density of states of S4, in its cell of 32 atoms. The gap is 1.37 eV and indirect. The valence top lies at S with most weight on Re d, and the conduction bottom at Y with most on Re d. Dots are calculated levels and lines join them in order of energy; only 16 bands round the valence top were kept, and any others lie in the grey areas. Rings mark the band edges.

S5, an ordered state, has 32 atoms in the cell that was calculated.
Its relaxation, from the learned potential's structure, with the volume in Å³/atom, the pressure in GPa, the largest force in eV/Å and the energy in meV/atom above the last step's:
31.749 +0.24 0.244 +1.50
32.388 -0.13 0.239 +1.35
32.142 +0.01 0.056 +0.26
31.945 +0.16 0.067 +0.14
32.035 +0.06 0.023 0.00
Relaxed:
P21/m; a 11.248, b 8.133, c 11.532, α 90.0, β 103.6, γ 90.0
Cs 2e 0.012 0.250 0.578
Cs 2e 0.216 0.750 0.751
Cs 2e 0.322 0.250 0.521
Cs 2e 0.325 0.750 0.452
Cs 2e 0.032 0.750 0.032
Cs 2e 0.497 0.750 0.069
Re 4f 0.713 0.893 0.822
S 4f 0.745 0.537 0.011
S 4f 0.469 0.459 0.288
S 4f 0.866 0.544 0.744
F 4f 0.178 0.525 0.564
Cs has 4 to 8 S/F at 2.79–3.87 Å; Re has 3 S at 2.19–2.20 Å; Re–Re contacts of 2.33 Å.
By those neighbours, the Cs polyhedra share corners, edges and faces with one another and form a three-dimensional network; no two Re share an anion. All the bonds between cations and anions together form a three-dimensional network.

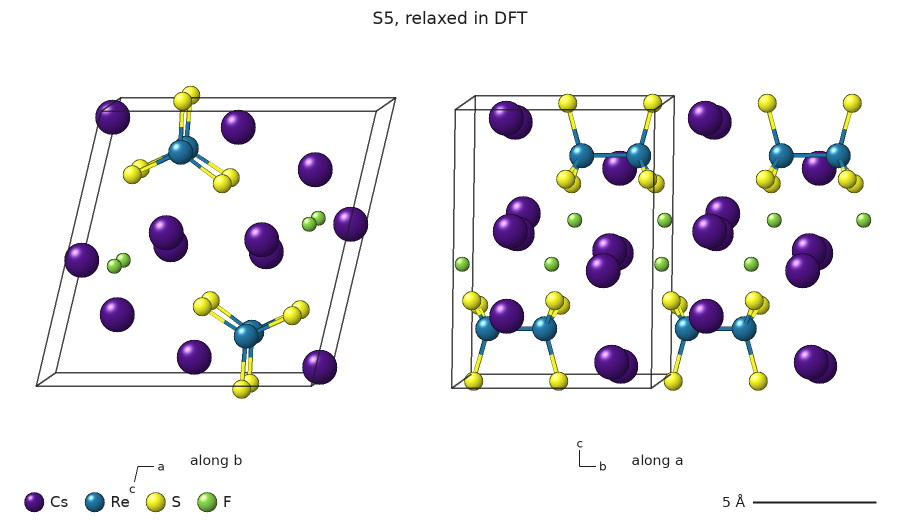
S5, relaxed in DFT, seen along b (left) and along a (right), with its conventional cell outlined. The bonds of Cs are left out.

Volume 32.03 Å³/atom. Energy +4.9 meV/atom above DFT's lowest, where the learned potential had +4.0 above its own lowest of these.
On the final k-mesh, 3×2×2, the largest force is 0.021 eV/Å.
The gap is 1.53 eV, and the smallest direct one 1.63 eV.
The valence top lies at Z, and is, by the weights at the k-mesh's own edge, 62% Re d, 30% S p and 3% Cs p, 2-fold degenerate or nearly so. Its inverse masses along x, y and z, as a mean over those bands, are 0.27, 0.51 and 0.03 per electron mass.
The conduction bottom lies at A, and is, by the weights at the k-mesh's own edge, 68% Re d, 17% S p, 6% Cs d and 4% Cs s. Its inverse masses along x, y and z are 0.36, 0.48 and 0.28 per electron mass.
The relaxation and the bands in r²SCAN+rVV10 took 4687 s on 16 CPU cores (AMD EPYC).
In our DFT code, on that code's own k-mesh, r²SCAN without rVV10 gives a gap of 1.55 eV and the hybrid with 25.8% exact exchange 3.03 eV. That share is 1/ε∞, with ε∞ = 3.88 from r²SCAN's linear response for S3, since this one's own ε∞ wasn't calculated. Adding the shift gives 3.01 eV.
The bands nearest the valence top, in eV from it:
Γ: -1.05 -1.03 -1.01 -0.94 -0.33 -0.19 -0.06 -0.06 1.58 1.70 2.04 2.11 2.13 2.17 2.23 2.25
Z: -1.13 -1.13 -1.08 -1.08 -0.07 -0.07 0.00 0.00 1.81 1.81 1.85 1.85 2.08 2.08 2.10 2.10
D: -1.12 -1.12 -1.09 -1.09 -0.07 -0.07 0.00 0.00 1.80 1.80 1.92 1.92 2.02 2.02 2.06 2.06
B: -1.09 -1.02 -0.98 -0.96 -0.29 -0.16 -0.10 -0.09 1.60 1.83 1.87 2.01 2.11 2.16 2.21 2.27
A: -1.05 -1.05 -0.98 -0.95 -0.23 -0.19 -0.17 -0.10 1.53 1.75 1.90 2.12 2.12 2.17 2.18 2.27
E: -1.12 -1.12 -1.08 -1.08 -0.06 -0.06 -0.03 -0.03 1.75 1.75 1.91 1.91 2.00 2.00 2.14 2.14
C_2: -1.14 -1.14 -1.09 -1.09 -0.06 -0.06 -0.04 -0.04 1.78 1.78 1.79 1.79 2.10 2.10 2.15 2.15
Y_2: -1.09 -1.02 -0.98 -0.96 -0.26 -0.21 -0.14 -0.07 1.57 1.70 1.99 2.07 2.08 2.09 2.26 2.30
0.5 of the way from Γ to Z: -1.11 -1.07 -1.06 -1.01 -0.22 -0.10 -0.04 -0.02 1.65 1.74 1.99 2.02 2.07 2.14 2.16 2.17
0.5 of the way from Z to D: -1.13 -1.13 -1.08 -1.08 -0.07 -0.07 0.00 0.00 1.80 1.80 1.89 1.89 2.05 2.05 2.08 2.08
0.5 of the way from D to B: -1.13 -1.07 -1.03 -1.02 -0.20 -0.09 -0.07 -0.03 1.66 1.85 1.91 1.99 2.04 2.07 2.14 2.18
0.5 of the way from B to Γ: -1.08 -1.02 -1.00 -0.95 -0.31 -0.18 -0.08 -0.07 1.59 1.74 2.01 2.03 2.11 2.16 2.23 2.25
0.5 of the way from Γ to A: -1.06 -1.04 -1.00 -0.95 -0.29 -0.20 -0.10 -0.07 1.55 1.74 1.95 2.11 2.12 2.15 2.22 2.26
0.5 of the way from A to E: -1.11 -1.08 -1.03 -1.02 -0.13 -0.12 -0.11 -0.06 1.59 1.79 1.92 1.97 2.07 2.11 2.14 2.21
0.5 of the way from E to Z: -1.13 -1.13 -1.08 -1.08 -0.06 -0.06 -0.01 -0.01 1.78 1.78 1.89 1.89 2.03 2.03 2.12 2.12
0.5 of the way from Z to C_2: -1.14 -1.14 -1.08 -1.08 -0.07 -0.07 -0.02 -0.02 1.79 1.79 1.82 1.82 2.09 2.09 2.12 2.12
0.5 of the way from C_2 to Y_2: -1.12 -1.07 -1.04 -1.03 -0.16 -0.13 -0.09 -0.04 1.64 1.72 1.93 1.95 2.07 2.12 2.20 2.22
0.5 of the way from Y_2 to Γ: -1.07 -1.02 -1.00 -0.95 -0.30 -0.20 -0.10 -0.06 1.58 1.70 2.00 2.09 2.10 2.13 2.25 2.27
The density of states per eV and atom, smeared by 0.1 eV, against the energy in eV from the valence top. An orbital's share counts only what lies in the atoms' spheres. Energies with no states are left out. Columns: total, F p, S p, Cs s, Cs p, Cs d, Re s, Re d.
-8.0: 2.48 0.01 0.00 0.00 2.10 0.00 0.00 0.00
-7.8: 1.77 0.01 0.00 0.00 1.54 0.00 0.00 0.00
-7.6: 0.91 0.01 0.00 0.00 0.80 0.00 0.00 0.00
-7.4: 0.24 0.00 0.00 0.00 0.22 0.00 0.00 0.00
-7.2: 0.15 0.00 0.00 0.00 0.14 0.00 0.00 0.00
-7.0: 0.01 0.00 0.00 0.00 0.00 0.00 0.00 0.00
-4.6: 0.02 0.00 0.00 0.00 0.00 0.00 0.00 0.00
-4.4: 0.40 0.00 0.07 0.00 0.01 0.00 0.06 0.01
-4.2: 0.38 0.00 0.06 0.00 0.01 0.00 0.03 0.06
-4.0: 1.55 0.01 0.20 0.00 0.03 0.00 0.01 0.54
-3.8: 1.28 0.01 0.19 0.00 0.03 0.00 0.05 0.34
-3.6: 1.01 0.01 0.17 0.00 0.02 0.00 0.02 0.28
-3.4: 0.76 0.01 0.09 0.00 0.01 0.00 0.04 0.29
-3.2: 0.23 0.01 0.02 0.00 0.00 0.00 0.02 0.10
-3.0: 0.61 0.39 0.02 0.00 0.01 0.01 0.00 0.01
-2.8: 1.81 1.12 0.06 0.01 0.07 0.02 0.00 0.03
-2.6: 1.84 0.92 0.12 0.01 0.09 0.01 0.00 0.07
-2.4: 1.33 0.22 0.22 0.00 0.05 0.01 0.00 0.07
-2.2: 0.77 0.05 0.14 0.00 0.03 0.00 0.01 0.05
-2.0: 0.45 0.01 0.07 0.00 0.01 0.00 0.01 0.09
-1.8: 0.16 0.00 0.03 0.00 0.00 0.00 0.00 0.02
-1.6: 0.60 0.01 0.13 0.00 0.02 0.00 0.00 0.03
-1.4: 0.64 0.01 0.16 0.00 0.01 0.01 0.00 0.01
-1.2: 0.89 0.01 0.23 0.00 0.02 0.01 0.00 0.03
-1.0: 0.82 0.00 0.21 0.00 0.01 0.01 0.00 0.04
-0.8: 0.06 0.00 0.02 0.00 0.00 0.00 0.00 0.00
-0.4: 0.06 0.00 0.01 0.00 0.00 0.00 0.00 0.02
-0.2: 0.54 0.00 0.07 0.00 0.01 0.00 0.00 0.16
0.0: 0.62 0.00 0.09 0.00 0.01 0.00 0.00 0.19
0.2: 0.03 0.00 0.00 0.00 0.00 0.00 0.00 0.01
1.4: 0.03 0.00 0.00 0.00 0.00 0.00 0.00 0.01
1.6: 0.27 0.00 0.02 0.00 0.00 0.01 0.00 0.08
1.8: 0.51 0.00 0.05 0.01 0.01 0.01 0.00 0.17
2.0: 0.87 0.00 0.09 0.00 0.01 0.01 0.00 0.33
2.2: 0.74 0.00 0.08 0.00 0.00 0.01 0.00 0.32
2.4: 0.08 0.00 0.01 0.00 0.00 0.00 0.00 0.04
2.6: 0.01 0.00 0.00 0.00 0.00 0.00 0.00 0.00
2.8: 0.22 0.00 0.02 0.00 0.00 0.01 0.00 0.08
3.0: 0.19 0.00 0.01 0.00 0.00 0.00 0.00 0.07
3.2: 0.21 0.00 0.02 0.00 0.00 0.00 0.00 0.09
3.4: 0.80 0.00 0.05 0.01 0.00 0.02 0.00 0.36
3.6: 0.53 0.00 0.03 0.00 0.00 0.02 0.00 0.22
3.8: 0.10 0.00 0.00 0.00 0.00 0.01 0.00 0.01
4.0: 0.17 0.00 0.01 0.01 0.00 0.01 0.00 0.01
4.2: 0.39 0.00 0.01 0.02 0.01 0.04 0.01 0.01
4.4: 0.51 0.00 0.02 0.02 0.01 0.07 0.01 0.01
4.6: 0.45 0.00 0.01 0.02 0.01 0.07 0.01 0.01
4.8: 0.54 0.00 0.01 0.03 0.01 0.11 0.01 0.01
5.0: 0.70 0.00 0.02 0.04 0.01 0.14 0.01 0.02
5.2: 0.71 0.00 0.01 0.03 0.01 0.16 0.00 0.02
5.4: 0.92 0.01 0.02 0.05 0.02 0.20 0.01 0.02
5.6: 0.98 0.01 0.03 0.05 0.02 0.22 0.00 0.02

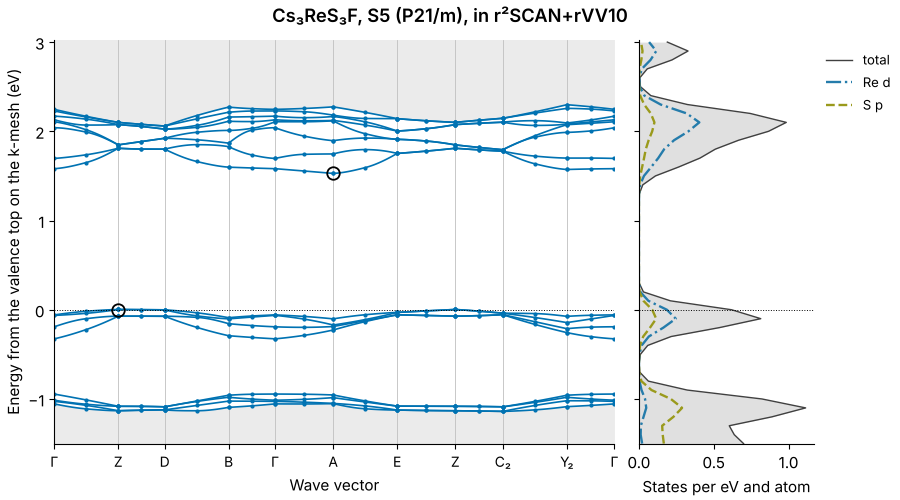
Bands and density of states of S5, in its cell of 32 atoms. The gap is 1.53 eV and indirect. The valence top lies at Z with most weight on Re d, and the conduction bottom at A with most on Re d. Dots are calculated levels and lines join them in order of energy; only 16 bands round the valence top were kept, and any others lie in the grey areas. Rings mark the band edges.

S6, an ordered state, has 32 atoms in the cell that was calculated.
Its relaxation, from the learned potential's structure, with the volume in Å³/atom, the pressure in GPa, the largest force in eV/Å and the energy in meV/atom above the last step's:
29.604 +0.25 0.205 +0.98
30.200 -0.22 0.187 +0.37
30.098 +0.03 0.030 0.00
Relaxed:
Cm; a 15.689, b 7.892, c 16.183, α 90.0, β 106.0, γ 90.0
Cs 2a 0.226 0.000 0.398
Cs 2a 0.103 0.000 0.129
Cs 2a 0.231 0.500 0.400
Cs 2a 0.157 0.500 0.124
Cs 2a 0.467 0.500 0.407
Cs 2a 0.481 0.000 0.438
Cs 2a 0.479 0.000 0.903
Cs 2a 0.358 0.500 0.627
Cs 2a 0.468 0.500 0.899
Cs 2a 0.393 0.000 0.628
Cs 2a 0.219 0.000 0.938
Cs 2a 0.212 0.500 0.900
Re 4b 0.418 0.148 0.189
Re 4b 0.165 0.148 0.689
S 4b 0.400 0.230 0.055
S 4b 0.312 0.216 0.247
S 4b 0.050 0.283 0.273
S 4b 0.149 0.222 0.555
S 4b 0.058 0.782 0.746
S 4b 0.296 0.219 0.773
F 4b 0.362 0.251 0.486
F 4b 0.109 0.750 0.985
Cs has 6 or 8 S/F at 2.86–4.07 Å; Re has 3 S at 2.19–2.20 Å; Re–Re contacts of 2.34 Å.
By those neighbours, the Cs polyhedra share corners, edges and faces with one another and form a three-dimensional network; no two Re share an anion. All the bonds between cations and anions together form a three-dimensional network.

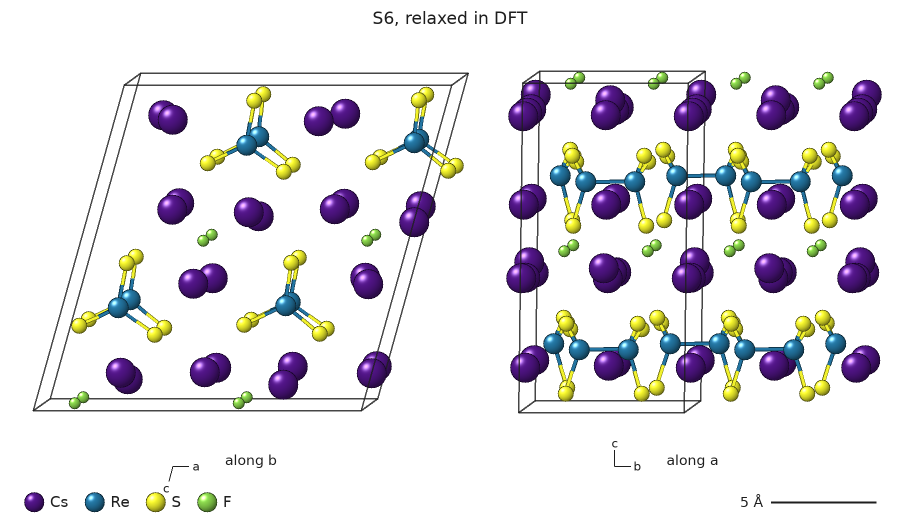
S6, relaxed in DFT, seen along b (left) and along a (right), with its conventional cell outlined. The bonds of Cs are left out.

Volume 30.10 Å³/atom. Energy +1.2 meV/atom above DFT's lowest, where the learned potential had +4.0 above its own lowest of these.
On the final k-mesh, 4×3×2, the largest force is 0.042 eV/Å.
The gap is 1.24 eV, and the smallest direct one 1.46 eV.
The valence top lies at V_2, and is, by the weights at the k-mesh's own edge, 58% Re d, 32% S p and 4% Cs p. Its inverse masses along x, y and z are 0.03, 0.76 and 0.04 per electron mass.
The conduction bottom lies at Γ, and is, by the weights at the k-mesh's own edge, 66% Re d, 16% S p, 8% Cs s and 5% Cs d. Its inverse masses along x, y and z are 0.74, 0.64 and 1.57 per electron mass.
The relaxation and the bands in r²SCAN+rVV10 took 3650 s on 16 CPU cores (AMD EPYC).
In our DFT code, on that code's own k-mesh, r²SCAN without rVV10 gives a gap of 1.28 eV and the hybrid with 25.8% exact exchange 2.74 eV. That share is 1/ε∞, with ε∞ = 3.88 from r²SCAN's linear response for S3, since this one's own ε∞ wasn't calculated. Adding the shift gives 2.69 eV.
The bands nearest the valence top, in eV from it:
Γ: -1.22 -1.18 -1.15 -1.11 -0.46 -0.41 -0.36 -0.29 1.24 1.72 1.79 1.85 1.87 1.91 1.91 1.95
C: -1.45 -1.40 -1.35 -1.30 -0.32 -0.28 -0.15 -0.01 1.49 1.54 1.62 1.70 1.73 1.76 1.80 1.86
C_2: -1.45 -1.40 -1.35 -1.30 -0.32 -0.28 -0.15 -0.01 1.49 1.54 1.62 1.70 1.73 1.76 1.80 1.86
Y_2: -1.24 -1.20 -1.15 -1.10 -0.52 -0.46 -0.35 -0.16 1.38 1.44 1.66 1.68 1.84 1.89 1.91 1.96
M_2: -1.23 -1.21 -1.14 -1.10 -0.53 -0.48 -0.27 -0.21 1.30 1.50 1.56 1.81 1.84 1.87 1.91 1.96
D: -1.46 -1.41 -1.37 -1.31 -0.31 -0.27 -0.11 -0.01 1.48 1.52 1.66 1.68 1.70 1.77 1.81 1.88
D_2: -1.46 -1.41 -1.37 -1.31 -0.31 -0.27 -0.11 -0.01 1.48 1.52 1.66 1.68 1.70 1.77 1.81 1.88
A: -1.21 -1.18 -1.16 -1.11 -0.44 -0.40 -0.39 -0.28 1.44 1.47 1.75 1.87 1.87 1.89 1.90 1.96
L_2: -1.47 -1.43 -1.38 -1.33 -0.29 -0.24 -0.11 0.00 1.51 1.57 1.62 1.65 1.75 1.79 1.81 1.86
V_2: -1.47 -1.42 -1.38 -1.33 -0.29 -0.24 -0.12 0.00 1.50 1.56 1.62 1.71 1.74 1.78 1.82 1.83
0.5 of the way from Γ to C: -1.40 -1.39 -1.33 -1.30 -0.31 -0.28 -0.18 -0.10 1.36 1.67 1.67 1.73 1.79 1.82 1.86 1.88
0.5 of the way from C_2 to Y_2: -1.32 -1.28 -1.23 -1.19 -0.44 -0.39 -0.27 -0.10 1.42 1.47 1.67 1.69 1.79 1.84 1.86 1.92
0.5 of the way from Y_2 to Γ: -1.22 -1.19 -1.15 -1.11 -0.49 -0.43 -0.37 -0.22 1.33 1.60 1.72 1.76 1.82 1.86 1.91 1.96
0.5 of the way from Γ to M_2: -1.22 -1.19 -1.15 -1.11 -0.50 -0.44 -0.35 -0.22 1.35 1.52 1.73 1.81 1.82 1.87 1.90 1.96
0.5 of the way from M_2 to D: -1.33 -1.30 -1.25 -1.20 -0.43 -0.39 -0.20 -0.12 1.36 1.52 1.59 1.76 1.80 1.82 1.86 1.92
0.5 of the way from D_2 to A: -1.39 -1.36 -1.34 -1.29 -0.32 -0.29 -0.21 -0.10 1.49 1.53 1.68 1.73 1.79 1.84 1.85 1.90
0.5 of the way from A to Γ: -1.21 -1.18 -1.15 -1.11 -0.45 -0.41 -0.38 -0.28 1.30 1.64 1.77 1.86 1.87 1.90 1.91 1.96
0.5 of the way from L_2 to Γ: -1.35 -1.34 -1.29 -1.25 -0.36 -0.31 -0.24 -0.12 1.37 1.63 1.72 1.74 1.82 1.84 1.87 1.88
0.5 of the way from Γ to V_2: -1.35 -1.34 -1.28 -1.25 -0.36 -0.31 -0.24 -0.14 1.34 1.67 1.71 1.75 1.82 1.84 1.86 1.88
The density of states per eV and atom, smeared by 0.1 eV, against the energy in eV from the valence top. An orbital's share counts only what lies in the atoms' spheres. Energies with no states are left out. Columns: total, F p, S p, Cs s, Cs p, Cs d, Re s, Re d.
-8.0: 1.74 0.01 0.00 0.00 1.55 0.00 0.00 0.00
-7.8: 0.41 0.00 0.00 0.00 0.37 0.00 0.00 0.00
-7.6: 0.01 0.00 0.00 0.00 0.01 0.00 0.00 0.00
-4.8: 0.07 0.00 0.01 0.00 0.00 0.00 0.01 0.00
-4.6: 0.43 0.00 0.07 0.00 0.01 0.00 0.06 0.02
-4.4: 0.42 0.00 0.07 0.00 0.01 0.00 0.02 0.10
-4.2: 1.60 0.02 0.22 0.00 0.04 0.00 0.02 0.50
-4.0: 1.45 0.03 0.21 0.00 0.03 0.01 0.04 0.40
-3.8: 0.98 0.04 0.16 0.00 0.02 0.00 0.01 0.28
-3.6: 0.88 0.29 0.05 0.00 0.02 0.01 0.04 0.20
-3.4: 2.65 1.69 0.04 0.01 0.11 0.02 0.02 0.14
-3.2: 0.87 0.59 0.01 0.00 0.05 0.01 0.00 0.03
-3.0: 0.29 0.02 0.05 0.00 0.01 0.00 0.00 0.03
-2.8: 0.95 0.05 0.18 0.00 0.02 0.00 0.00 0.10
-2.6: 0.96 0.03 0.20 0.00 0.03 0.01 0.00 0.03
-2.4: 0.45 0.01 0.09 0.00 0.01 0.00 0.01 0.04
-2.2: 0.50 0.00 0.08 0.00 0.01 0.00 0.01 0.10
-2.0: 0.24 0.00 0.04 0.00 0.00 0.00 0.00 0.03
-1.8: 0.37 0.00 0.09 0.00 0.01 0.00 0.00 0.02
-1.6: 0.82 0.01 0.21 0.00 0.02 0.01 0.00 0.02
-1.4: 1.02 0.01 0.27 0.00 0.02 0.01 0.00 0.03
-1.2: 0.57 0.00 0.15 0.00 0.01 0.00 0.00 0.03
-1.0: 0.08 0.00 0.02 0.00 0.00 0.00 0.00 0.01
-0.6: 0.07 0.00 0.01 0.00 0.00 0.00 0.00 0.02
-0.4: 0.46 0.00 0.06 0.00 0.01 0.00 0.00 0.14
-0.2: 0.52 0.00 0.08 0.00 0.01 0.00 0.00 0.16
0.0: 0.19 0.00 0.03 0.00 0.00 0.00 0.00 0.06
0.2: 0.01 0.00 0.00 0.00 0.00 0.00 0.00 0.00
1.2: 0.04 0.00 0.00 0.00 0.00 0.00 0.00 0.01
1.4: 0.31 0.00 0.03 0.01 0.00 0.01 0.00 0.10
1.6: 0.64 0.00 0.06 0.01 0.01 0.01 0.00 0.23
1.8: 1.15 0.00 0.12 0.01 0.01 0.02 0.00 0.47
2.0: 0.35 0.00 0.04 0.00 0.00 0.00 0.00 0.15
2.2: 0.01 0.00 0.00 0.00 0.00 0.00 0.00 0.00
2.4: 0.01 0.00 0.00 0.00 0.00 0.00 0.00 0.00
2.6: 0.12 0.00 0.01 0.00 0.00 0.00 0.00 0.05
2.8: 0.30 0.00 0.02 0.00 0.00 0.01 0.00 0.12
3.0: 0.53 0.00 0.03 0.00 0.00 0.01 0.00 0.25
3.2: 0.65 0.00 0.04 0.00 0.00 0.02 0.00 0.31
3.4: 0.29 0.00 0.02 0.00 0.00 0.01 0.00 0.12
3.6: 0.11 0.00 0.00 0.01 0.00 0.01 0.00 0.01
3.8: 0.22 0.00 0.01 0.01 0.00 0.03 0.01 0.01
4.0: 0.30 0.00 0.01 0.01 0.00 0.04 0.01 0.01
4.2: 0.33 0.00 0.01 0.01 0.00 0.08 0.01 0.01
4.4: 0.42 0.00 0.01 0.02 0.01 0.11 0.00 0.01
4.6: 0.69 0.01 0.01 0.04 0.01 0.18 0.00 0.01
4.8: 0.83 0.01 0.01 0.05 0.01 0.21 0.00 0.01
5.0: 0.97 0.01 0.02 0.06 0.02 0.24 0.01 0.02
5.2: 0.88 0.01 0.02 0.05 0.02 0.22 0.01 0.02

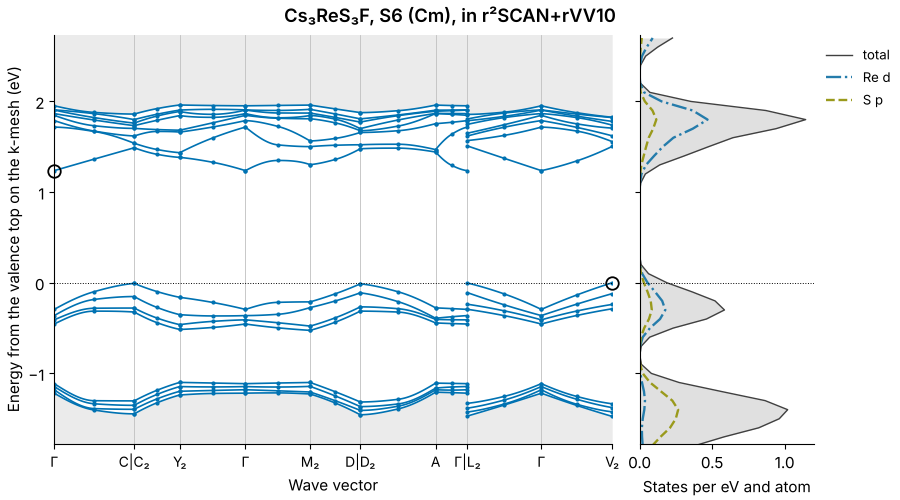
Bands and density of states of S6, in its cell of 32 atoms. The gap is 1.24 eV and indirect. The valence top lies at V₂ with most weight on Re d, and the conduction bottom at Γ with most on Re d. Dots are calculated levels and lines join them in order of energy; only 16 bands round the valence top were kept, and any others lie in the grey areas. Rings mark the band edges.

S7, an ordered state, has 16 atoms in the cell that was calculated.
Its relaxation, from the learned potential's structure, with the volume in Å³/atom, the pressure in GPa, the largest force in eV/Å and the energy in meV/atom above the last step's:
29.547 +0.27 0.182 +0.98
30.142 -0.23 0.159 +0.28
30.061 +0.04 0.013 0.00
Relaxed:
Imm2; a 7.870, b 9.968, c 12.261, α 90.0, β 90.0, γ 90.0
Cs 4d 0.000 0.314 0.431
Cs 2b 0.500 0.000 0.209
Cs 4d 0.500 0.720 0.464
Cs 2a 0.000 0.000 0.203
Re 4c 0.149 0.000 0.623
S 8e 0.221 0.188 0.704
S 4c 0.220 0.000 0.449
F 4c 0.751 0.000 0.029
Cs has 8 S/F at 2.90–3.98 Å; Re has 3 S at 2.20 Å; Re–Re contacts of 2.34 Å.
By those neighbours, the Cs polyhedra share corners, edges and faces with one another and form a three-dimensional network; no two Re share an anion. All the bonds between cations and anions together form a three-dimensional network.

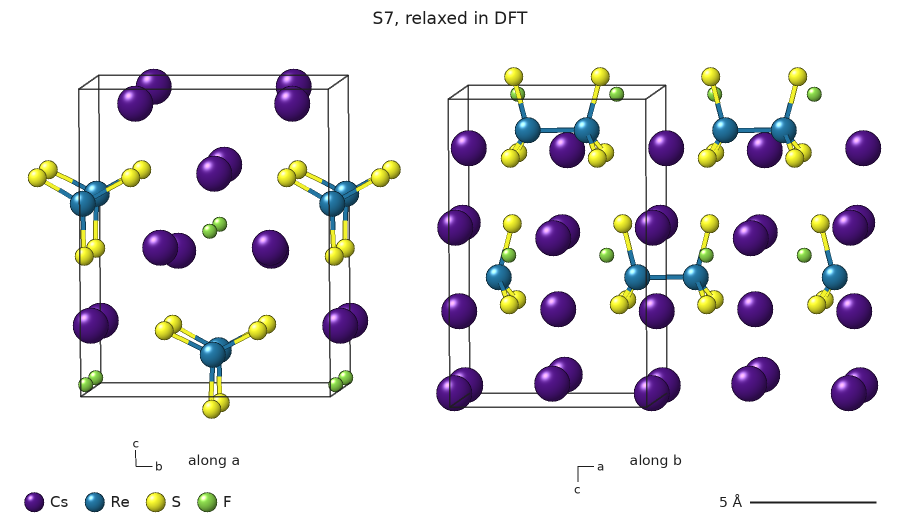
S7, relaxed in DFT, seen along a (left) and along b (right), with its conventional cell outlined. The bonds of Cs are left out.

Volume 30.06 Å³/atom. Energy +2.2 meV/atom above DFT's lowest, where the learned potential had +4.5 above its own lowest of these.
On the final k-mesh, 4×3×3, the largest force is 0.013 eV/Å.
The gap is 1.25 eV, and the smallest direct one 1.52 eV.
The valence top lies at 0.25 of the way from SIGMA_0 to Γ, and is, by the weights at the k-mesh's own edge, 59% Re d, 32% S p and 4% Cs p. Its inverse masses along x, y and z are 0.81, 0.83 and 0.01 per electron mass.
The conduction bottom lies at S, and is, by the weights at the k-mesh's own edge, 66% Re d, 19% S p, 5% Cs d, 4% Cs s and 3% Cs p. Its inverse masses along x, y and z are 0.67, 1.45 and 0.83 per electron mass.
The relaxation and the bands in r²SCAN+rVV10 took 1476 s on 16 CPU cores (AMD EPYC).
In our DFT code, on that code's own k-mesh, r²SCAN without rVV10 gives a gap of 1.40 eV and the hybrid with 25.8% exact exchange 2.87 eV. That share is 1/ε∞, with ε∞ = 3.88 from r²SCAN's linear response for S3, since this one's own ε∞ wasn't calculated. Adding the shift gives 2.71 eV.
The bands nearest the valence top, in eV from it:
Γ: -2.27 -1.60 -1.57 -1.45 -1.17 -1.12 -0.40 -0.26 1.74 1.75 1.93 1.98 2.95 3.07 3.14 3.36
X: -2.35 -1.66 -1.58 -1.36 -1.19 -1.09 -0.51 -0.13 1.55 1.56 1.92 1.93 3.15 3.20 3.32 3.45
F_2: -2.31 -1.89 -1.60 -1.40 -1.39 -1.26 -0.35 0.00 1.55 1.66 1.82 1.84 2.72 3.18 3.35 3.88
SIGMA_0: -2.31 -1.89 -1.60 -1.40 -1.39 -1.26 -0.35 0.00 1.55 1.66 1.82 1.84 2.72 3.18 3.35 3.88
Y_0: -2.31 -1.67 -1.58 -1.38 -1.19 -1.09 -0.51 -0.17 1.47 1.63 1.90 1.95 3.13 3.25 3.42 3.44
U_0: -2.31 -1.67 -1.58 -1.38 -1.19 -1.09 -0.51 -0.17 1.47 1.63 1.90 1.95 3.13 3.25 3.42 3.44
R: -2.19 -2.06 -1.62 -1.46 -1.42 -1.34 -0.27 0.03 1.56 1.72 1.79 1.84 2.66 3.09 3.16 4.15
W: -2.12 -2.07 -1.63 -1.47 -1.42 -1.33 -0.18 -0.15 1.51 1.60 1.78 1.88 2.76 3.19 3.25 4.10
S: -2.21 -1.66 -1.61 -1.44 -1.17 -1.10 -0.42 -0.35 1.29 1.86 1.89 1.94 3.08 3.10 3.48 3.88
T: -2.11 -2.09 -1.63 -1.48 -1.44 -1.33 -0.17 -0.15 1.57 1.62 1.79 1.84 2.73 3.15 3.21 4.09
0.25 of the way from Γ to X: -2.28 -1.61 -1.57 -1.44 -1.16 -1.13 -0.42 -0.24 1.71 1.78 1.84 1.97 2.98 3.07 3.16 3.47
0.5 of the way from Γ to X: -2.30 -1.63 -1.58 -1.41 -1.16 -1.13 -0.47 -0.19 1.63 1.70 1.84 1.94 3.06 3.10 3.23 3.54
0.75 of the way from Γ to X: -2.33 -1.65 -1.58 -1.38 -1.18 -1.10 -0.51 -0.14 1.57 1.60 1.91 1.93 3.14 3.15 3.36 3.41
0.25 of the way from X to F_2: -2.35 -1.68 -1.58 -1.36 -1.21 -1.11 -0.50 -0.11 1.55 1.57 1.91 1.92 3.06 3.20 3.42 3.45
0.5 of the way from X to F_2: -2.34 -1.73 -1.59 -1.37 -1.26 -1.15 -0.46 -0.08 1.54 1.59 1.89 1.90 2.93 3.19 3.42 3.58
0.75 of the way from X to F_2: -2.33 -1.80 -1.59 -1.38 -1.32 -1.21 -0.40 -0.04 1.54 1.62 1.86 1.86 2.81 3.19 3.39 3.73
0.25 of the way from SIGMA_0 to Γ: -2.23 -2.07 -1.61 -1.47 -1.44 -1.34 -0.26 0.04 1.56 1.75 1.76 1.81 2.61 3.14 3.24 4.13
0.5 of the way from SIGMA_0 to Γ: -2.21 -1.97 -1.60 -1.43 -1.40 -1.35 -0.27 -0.04 1.60 1.77 1.84 1.86 2.68 3.05 3.14 4.00
0.75 of the way from SIGMA_0 to Γ: -2.25 -1.72 -1.58 -1.44 -1.24 -1.22 -0.34 -0.19 1.67 1.79 1.91 1.93 2.92 2.98 3.08 3.61
0.25 of the way from Γ to Y_0: -2.24 -1.62 -1.58 -1.45 -1.15 -1.13 -0.39 -0.31 1.62 1.80 1.89 1.96 3.02 3.10 3.13 3.53
0.5 of the way from Γ to Y_0: -2.21 -1.66 -1.60 -1.45 -1.15 -1.10 -0.40 -0.36 1.43 1.80 1.88 1.94 3.08 3.18 3.27 3.80
0.75 of the way from Γ to Y_0: -2.24 -1.68 -1.60 -1.42 -1.18 -1.08 -0.47 -0.27 1.38 1.71 1.89 1.96 3.10 3.28 3.40 3.71
0.25 of the way from U_0 to X: -2.33 -1.66 -1.58 -1.37 -1.19 -1.09 -0.51 -0.15 1.49 1.61 1.91 1.95 3.14 3.23 3.38 3.44
0.5 of the way from U_0 to X: -2.34 -1.66 -1.58 -1.37 -1.19 -1.09 -0.51 -0.14 1.51 1.59 1.91 1.94 3.14 3.21 3.35 3.45
0.75 of the way from U_0 to X: -2.34 -1.66 -1.58 -1.36 -1.19 -1.09 -0.51 -0.13 1.53 1.58 1.92 1.94 3.15 3.20 3.33 3.45
0.25 of the way from Γ to R: -2.26 -1.66 -1.57 -1.44 -1.20 -1.18 -0.37 -0.22 1.69 1.78 1.90 1.95 2.97 3.00 3.08 3.53
0.5 of the way from Γ to R: -2.25 -1.82 -1.59 -1.42 -1.30 -1.28 -0.32 -0.11 1.63 1.79 1.82 1.90 2.83 3.02 3.11 3.84
0.75 of the way from Γ to R: -2.22 -1.98 -1.61 -1.42 -1.42 -1.33 -0.28 -0.01 1.58 1.75 1.79 1.86 2.70 3.07 3.14 4.08
0.25 of the way from R to W: -2.17 -2.07 -1.62 -1.46 -1.42 -1.34 -0.26 0.01 1.56 1.70 1.77 1.87 2.67 3.11 3.17 4.15
0.5 of the way from R to W: -2.14 -2.09 -1.62 -1.47 -1.42 -1.33 -0.25 -0.04 1.55 1.64 1.77 1.88 2.71 3.16 3.19 4.14
0.75 of the way from R to W: -2.11 -2.09 -1.63 -1.47 -1.42 -1.33 -0.22 -0.10 1.53 1.61 1.78 1.88 2.75 3.18 3.23 4.12
0.25 of the way from W to S: -2.16 -1.99 -1.62 -1.45 -1.39 -1.31 -0.21 -0.18 1.46 1.66 1.80 1.89 2.80 3.15 3.30 4.09
0.5 of the way from W to S: -2.19 -1.84 -1.61 -1.44 -1.31 -1.25 -0.28 -0.24 1.38 1.76 1.84 1.90 2.91 3.11 3.38 4.04
0.75 of the way from W to S: -2.20 -1.71 -1.61 -1.44 -1.22 -1.15 -0.38 -0.32 1.31 1.83 1.88 1.93 3.04 3.09 3.45 3.95
0.25 of the way from S to Γ: -2.22 -1.65 -1.61 -1.44 -1.17 -1.11 -0.42 -0.34 1.35 1.87 1.88 1.94 3.07 3.10 3.38 3.82
0.5 of the way from S to Γ: -2.24 -1.63 -1.59 -1.44 -1.15 -1.13 -0.41 -0.30 1.50 1.83 1.88 1.95 3.04 3.10 3.21 3.66
0.75 of the way from S to Γ: -2.26 -1.61 -1.57 -1.44 -1.16 -1.12 -0.40 -0.28 1.68 1.77 1.90 1.97 2.98 3.08 3.14 3.46
0.25 of the way from Γ to T: -2.25 -1.67 -1.58 -1.44 -1.20 -1.17 -0.36 -0.24 1.67 1.77 1.91 1.95 2.99 3.01 3.09 3.56
0.5 of the way from Γ to T: -2.21 -1.83 -1.60 -1.44 -1.31 -1.26 -0.29 -0.19 1.60 1.73 1.87 1.88 2.85 3.07 3.13 3.91
0.75 of the way from Γ to T: -2.16 -1.99 -1.62 -1.46 -1.41 -1.32 -0.21 -0.15 1.56 1.66 1.82 1.84 2.76 3.13 3.18 4.10
0.25 of the way from T to W: -2.11 -2.08 -1.63 -1.48 -1.44 -1.33 -0.17 -0.15 1.56 1.61 1.79 1.84 2.73 3.16 3.21 4.09
0.5 of the way from T to W: -2.12 -2.08 -1.63 -1.48 -1.43 -1.33 -0.18 -0.15 1.54 1.61 1.79 1.86 2.74 3.17 3.23 4.10
0.75 of the way from T to W: -2.12 -2.08 -1.63 -1.47 -1.42 -1.33 -0.18 -0.15 1.52 1.60 1.78 1.88 2.75 3.19 3.24 4.10
The density of states per eV and atom, smeared by 0.1 eV, against the energy in eV from the valence top. An orbital's share counts only what lies in the atoms' spheres. Energies with no states are left out. Columns: total, F p, S p, Cs s, Cs p, Cs d, Re s, Re d.
-8.0: 1.73 0.01 0.00 0.00 1.55 0.00 0.00 0.00
-7.8: 0.45 0.00 0.00 0.00 0.41 0.00 0.00 0.00
-7.6: 0.01 0.00 0.00 0.00 0.01 0.00 0.00 0.00
-4.8: 0.04 0.00 0.01 0.00 0.00 0.00 0.01 0.00
-4.6: 0.41 0.00 0.07 0.00 0.01 0.00 0.06 0.02
-4.4: 0.38 0.00 0.06 0.00 0.01 0.00 0.03 0.07
-4.2: 1.45 0.02 0.21 0.00 0.03 0.00 0.02 0.46
-4.0: 1.59 0.03 0.23 0.00 0.03 0.01 0.04 0.45
-3.8: 1.03 0.03 0.17 0.00 0.02 0.00 0.01 0.29
-3.6: 0.72 0.19 0.05 0.00 0.02 0.00 0.03 0.18
-3.4: 2.70 1.69 0.05 0.01 0.11 0.02 0.03 0.16
-3.2: 1.04 0.70 0.01 0.00 0.05 0.01 0.01 0.03
-3.0: 0.22 0.02 0.04 0.00 0.01 0.00 0.00 0.03
-2.8: 0.91 0.05 0.17 0.00 0.02 0.00 0.00 0.10
-2.6: 0.98 0.03 0.20 0.00 0.03 0.00 0.00 0.03
-2.4: 0.51 0.01 0.10 0.00 0.02 0.00 0.01 0.03
-2.2: 0.50 0.00 0.08 0.00 0.01 0.00 0.02 0.11
-2.0: 0.22 0.00 0.04 0.00 0.00 0.00 0.00 0.03
-1.8: 0.36 0.00 0.08 0.00 0.01 0.00 0.00 0.02
-1.6: 0.80 0.01 0.20 0.00 0.02 0.01 0.00 0.02
-1.4: 1.01 0.01 0.26 0.00 0.02 0.01 0.00 0.03
-1.2: 0.64 0.00 0.17 0.00 0.01 0.00 0.00 0.03
-1.0: 0.11 0.00 0.03 0.00 0.00 0.00 0.00 0.01
-0.6: 0.05 0.00 0.01 0.00 0.00 0.00 0.00 0.02
-0.4: 0.40 0.00 0.06 0.00 0.01 0.00 0.00 0.12
-0.2: 0.56 0.00 0.08 0.00 0.01 0.00 0.00 0.17
0.0: 0.22 0.00 0.03 0.00 0.00 0.00 0.00 0.06
0.2: 0.01 0.00 0.00 0.00 0.00 0.00 0.00 0.00
1.2: 0.02 0.00 0.00 0.00 0.00 0.00 0.00 0.01
1.4: 0.28 0.00 0.02 0.01 0.00 0.01 0.00 0.09
1.6: 0.61 0.00 0.06 0.00 0.01 0.01 0.00 0.21
1.8: 1.13 0.00 0.11 0.01 0.01 0.02 0.00 0.46
2.0: 0.45 0.00 0.05 0.00 0.00 0.01 0.00 0.19
2.2: 0.01 0.00 0.00 0.00 0.00 0.00 0.00 0.00
2.6: 0.10 0.00 0.01 0.00 0.00 0.00 0.00 0.04
2.8: 0.28 0.00 0.02 0.00 0.00 0.01 0.00 0.12
3.0: 0.47 0.00 0.03 0.00 0.00 0.01 0.00 0.22
3.2: 0.75 0.00 0.04 0.00 0.01 0.02 0.00 0.36
3.4: 0.30 0.00 0.02 0.00 0.00 0.01 0.00 0.13
3.6: 0.07 0.00 0.00 0.00 0.00 0.01 0.00 0.01
3.8: 0.20 0.00 0.01 0.01 0.00 0.03 0.01 0.01
4.0: 0.32 0.00 0.01 0.01 0.00 0.04 0.01 0.01
4.2: 0.34 0.00 0.01 0.01 0.00 0.08 0.01 0.01
4.4: 0.35 0.00 0.00 0.01 0.00 0.10 0.00 0.01
4.6: 0.65 0.01 0.01 0.04 0.01 0.17 0.00 0.01
4.8: 0.83 0.01 0.01 0.05 0.01 0.22 0.01 0.01
5.0: 0.99 0.01 0.02 0.07 0.02 0.23 0.01 0.02
5.2: 0.87 0.01 0.02 0.06 0.02 0.22 0.01 0.02
5.4: 1.08 0.01 0.03 0.06 0.02 0.29 0.01 0.02
5.6: 0.90 0.01 0.02 0.05 0.02 0.24 0.01 0.02

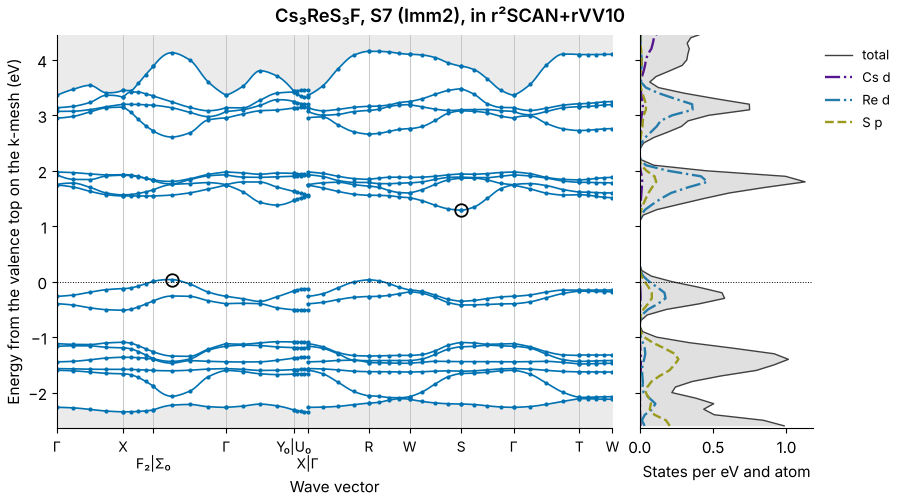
Bands and density of states of S7, in its cell of 16 atoms. The gap is 1.25 eV and indirect. The valence top lies between Σ₀ and Γ with most weight on Re d, and the conduction bottom at S with most on Re d. Dots are calculated levels and lines join them in order of energy; only 16 bands round the valence top were kept, and any others lie in the grey areas. Rings mark the band edges.

S8, an ordered state, has 32 atoms in the cell that was calculated.
Its relaxation, from the learned potential's structure, with the volume in Å³/atom, the pressure in GPa, the largest force in eV/Å and the energy in meV/atom above the last step's:
29.570 +0.25 0.207 +1.10
30.165 -0.20 0.196 +0.71
29.991 +0.03 0.026 0.00
Relaxed:
Cmc21; a 7.911, b 15.316, c 15.841, α 90.0, β 90.0, γ 90.0
Cs 4a 0.500 0.429 0.585
Cs 4a 0.500 0.189 0.557
Cs 4a 0.000 0.150 0.853
Cs 4a 0.000 0.427 0.544
Cs 4a 0.500 0.221 0.847
Cs 4a 0.500 0.318 0.068
Re 8b 0.852 0.437 0.784
S 8b 0.789 0.317 0.717
S 8b 0.760 0.439 0.916
S 8b 0.285 0.054 0.711
F 8b 0.252 0.305 0.489
Cs has 8 S/F at 2.86–4.08 Å; Re has 3 S at 2.19–2.20 Å; Re–Re contacts of 2.34 Å.
By those neighbours, the Cs polyhedra share corners, edges and faces with one another and form a three-dimensional network; no two Re share an anion. All the bonds between cations and anions together form a three-dimensional network.

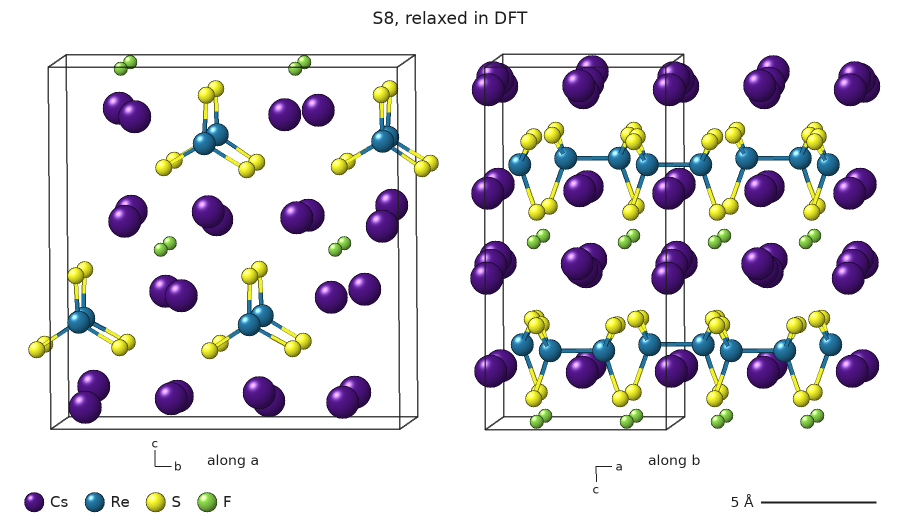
S8, relaxed in DFT, seen along a (left) and along b (right), with its conventional cell outlined. The bonds of Cs are left out.

Volume 29.99 Å³/atom. Energy +1.9 meV/atom above DFT's lowest, where the learned potential had +4.9 above its own lowest of these.
On the final k-mesh, 4×3×2, the largest force is 0.042 eV/Å.
The gap is 1.20 eV, and the smallest direct one 1.40 eV.
The valence top lies at S, and is, by the weights at the k-mesh's own edge, 56% Re d, 33% S p and 4% Cs p. Its inverse masses along x, y and z are 0.66, 0.01 and 0.05 per electron mass.
The conduction bottom lies at Γ, and is, by the weights at the k-mesh's own edge, 66% Re d, 16% S p, 8% Cs s and 5% Cs d. Its inverse masses along x, y and z are 0.62, 0.77 and 1.49 per electron mass.
The relaxation and the bands in r²SCAN+rVV10 took 4567 s on 16 CPU cores (AMD EPYC).
In our DFT code, on that code's own k-mesh, r²SCAN without rVV10 gives a gap of 1.26 eV and the hybrid with 25.8% exact exchange 2.72 eV. That share is 1/ε∞, with ε∞ = 3.88 from r²SCAN's linear response for S3, since this one's own ε∞ wasn't calculated. Adding the shift gives 2.66 eV.
The bands nearest the valence top, in eV from it:
Γ: -1.23 -1.17 -1.13 -1.12 -0.45 -0.44 -0.35 -0.29 1.20 1.64 1.85 1.85 1.92 1.95 1.95 1.98
Y: -1.22 -1.18 -1.18 -1.17 -0.48 -0.47 -0.28 -0.22 1.37 1.52 1.55 1.69 1.82 1.83 1.98 1.98
C_0: -1.41 -1.41 -1.36 -1.30 -0.34 -0.32 -0.04 -0.02 1.49 1.57 1.63 1.65 1.68 1.71 1.88 1.89
SIGMA_0: -1.41 -1.41 -1.36 -1.30 -0.34 -0.32 -0.04 -0.02 1.49 1.57 1.63 1.65 1.68 1.71 1.88 1.89
Z: -1.18 -1.18 -1.15 -1.15 -0.45 -0.45 -0.32 -0.32 1.40 1.40 1.86 1.86 1.94 1.94 1.95 1.95
A_0: -1.41 -1.41 -1.32 -1.32 -0.32 -0.32 -0.04 -0.04 1.56 1.56 1.62 1.62 1.69 1.69 1.88 1.88
E_0: -1.41 -1.41 -1.32 -1.32 -0.32 -0.32 -0.04 -0.04 1.56 1.56 1.62 1.62 1.69 1.69 1.88 1.88
T: -1.21 -1.21 -1.17 -1.17 -0.47 -0.47 -0.26 -0.26 1.47 1.47 1.59 1.59 1.82 1.82 1.99 1.99
S: -1.44 -1.42 -1.39 -1.32 -0.31 -0.29 -0.01 0.00 1.48 1.55 1.61 1.67 1.78 1.82 1.83 1.86
R: -1.44 -1.44 -1.35 -1.35 -0.30 -0.30 -0.01 -0.01 1.56 1.56 1.59 1.59 1.79 1.79 1.84 1.84
0.5 of the way from Γ to Y: -1.22 -1.18 -1.16 -1.14 -0.47 -0.45 -0.31 -0.26 1.30 1.62 1.71 1.76 1.81 1.85 1.96 1.99
0.5 of the way from Y to C_0: -1.31 -1.29 -1.25 -1.23 -0.42 -0.41 -0.18 -0.14 1.41 1.54 1.58 1.70 1.75 1.77 1.93 1.95
0.5 of the way from SIGMA_0 to Γ: -1.41 -1.38 -1.33 -1.28 -0.34 -0.33 -0.11 -0.07 1.32 1.62 1.73 1.76 1.77 1.81 1.91 1.94
0.5 of the way from Γ to Z: -1.21 -1.16 -1.14 -1.13 -0.45 -0.44 -0.34 -0.30 1.26 1.56 1.85 1.86 1.93 1.94 1.94 1.97
0.5 of the way from Z to A_0: -1.42 -1.42 -1.30 -1.30 -0.34 -0.34 -0.09 -0.09 1.46 1.46 1.74 1.74 1.80 1.80 1.92 1.92
0.5 of the way from E_0 to T: -1.31 -1.31 -1.24 -1.24 -0.41 -0.41 -0.17 -0.17 1.50 1.50 1.60 1.60 1.77 1.77 1.94 1.94
0.5 of the way from T to Y: -1.22 -1.19 -1.17 -1.17 -0.48 -0.47 -0.27 -0.23 1.40 1.53 1.54 1.66 1.82 1.83 1.98 1.99
0.5 of the way from Γ to S: -1.38 -1.33 -1.28 -1.25 -0.37 -0.36 -0.17 -0.13 1.31 1.64 1.74 1.77 1.83 1.87 1.88 1.92
0.5 of the way from S to R: -1.44 -1.43 -1.38 -1.33 -0.30 -0.29 -0.01 0.00 1.50 1.55 1.60 1.64 1.77 1.82 1.83 1.85
0.5 of the way from R to Z: -1.36 -1.36 -1.26 -1.26 -0.37 -0.37 -0.15 -0.15 1.46 1.46 1.75 1.75 1.86 1.86 1.89 1.89
0.5 of the way from Z to T: -1.19 -1.19 -1.16 -1.16 -0.46 -0.46 -0.29 -0.29 1.45 1.45 1.74 1.74 1.83 1.83 1.98 1.98
The density of states per eV and atom, smeared by 0.1 eV, against the energy in eV from the valence top. An orbital's share counts only what lies in the atoms' spheres. Energies with no states are left out. Columns: total, F p, S p, Cs s, Cs p, Cs d, Re s, Re d.
-8.0: 1.83 0.01 0.00 0.00 1.61 0.00 0.00 0.00
-7.8: 0.62 0.00 0.00 0.00 0.56 0.00 0.00 0.00
-7.6: 0.03 0.00 0.00 0.00 0.03 0.00 0.00 0.00
-4.8: 0.08 0.00 0.01 0.00 0.00 0.00 0.01 0.00
-4.6: 0.44 0.00 0.08 0.00 0.01 0.00 0.07 0.02
-4.4: 0.43 0.00 0.07 0.00 0.01 0.00 0.02 0.11
-4.2: 1.54 0.02 0.22 0.00 0.04 0.00 0.02 0.49
-4.0: 1.36 0.02 0.20 0.00 0.03 0.00 0.04 0.37
-3.8: 1.11 0.04 0.18 0.00 0.02 0.00 0.02 0.32
-3.6: 0.84 0.21 0.06 0.00 0.02 0.00 0.04 0.23
-3.4: 2.35 1.51 0.04 0.01 0.09 0.02 0.02 0.11
-3.2: 1.21 0.82 0.01 0.01 0.06 0.01 0.00 0.03
-3.0: 0.33 0.04 0.05 0.00 0.01 0.00 0.00 0.04
-2.8: 0.95 0.05 0.18 0.00 0.03 0.00 0.00 0.10
-2.6: 0.91 0.03 0.19 0.00 0.03 0.00 0.00 0.03
-2.4: 0.42 0.01 0.08 0.00 0.01 0.00 0.00 0.02
-2.2: 0.57 0.00 0.09 0.00 0.02 0.00 0.02 0.11
-2.0: 0.30 0.00 0.06 0.00 0.01 0.00 0.00 0.04
-1.8: 0.34 0.00 0.08 0.00 0.01 0.00 0.00 0.02
-1.6: 0.79 0.01 0.20 0.00 0.02 0.01 0.00 0.01
-1.4: 1.04 0.01 0.27 0.00 0.02 0.01 0.00 0.03
-1.2: 0.57 0.00 0.15 0.00 0.01 0.00 0.00 0.03
-1.0: 0.07 0.00 0.02 0.00 0.00 0.00 0.00 0.00
-0.6: 0.07 0.00 0.01 0.00 0.00 0.00 0.00 0.02
-0.4: 0.49 0.00 0.07 0.00 0.01 0.00 0.00 0.15
-0.2: 0.44 0.00 0.06 0.00 0.01 0.00 0.00 0.13
0.0: 0.23 0.00 0.04 0.00 0.00 0.00 0.00 0.07
0.2: 0.02 0.00 0.00 0.00 0.00 0.00 0.00 0.00
1.2: 0.05 0.00 0.00 0.00 0.00 0.00 0.00 0.01
1.4: 0.30 0.00 0.03 0.00 0.00 0.01 0.00 0.10
1.6: 0.70 0.00 0.07 0.01 0.01 0.01 0.00 0.26
1.8: 0.98 0.00 0.10 0.00 0.01 0.01 0.00 0.40
2.0: 0.45 0.00 0.05 0.00 0.00 0.01 0.00 0.19
2.2: 0.02 0.00 0.00 0.00 0.00 0.00 0.00 0.01
2.4: 0.02 0.00 0.00 0.00 0.00 0.00 0.00 0.01
2.6: 0.18 0.00 0.01 0.00 0.00 0.00 0.00 0.07
2.8: 0.28 0.00 0.02 0.00 0.00 0.01 0.00 0.11
3.0: 0.47 0.00 0.03 0.00 0.00 0.01 0.00 0.22
3.2: 0.62 0.00 0.03 0.00 0.01 0.02 0.00 0.29
3.4: 0.36 0.00 0.02 0.00 0.00 0.01 0.00 0.14
3.6: 0.15 0.00 0.01 0.00 0.00 0.01 0.01 0.02
3.8: 0.23 0.00 0.01 0.01 0.00 0.03 0.01 0.01
4.0: 0.24 0.00 0.01 0.00 0.00 0.03 0.01 0.01
4.2: 0.30 0.00 0.01 0.01 0.00 0.07 0.00 0.01
4.4: 0.41 0.00 0.01 0.02 0.01 0.11 0.00 0.01
4.6: 0.63 0.00 0.01 0.04 0.01 0.16 0.00 0.01
4.8: 0.85 0.01 0.01 0.05 0.01 0.21 0.01 0.02
5.0: 0.97 0.01 0.02 0.06 0.02 0.24 0.01 0.02
5.2: 0.87 0.01 0.02 0.06 0.02 0.21 0.01 0.02

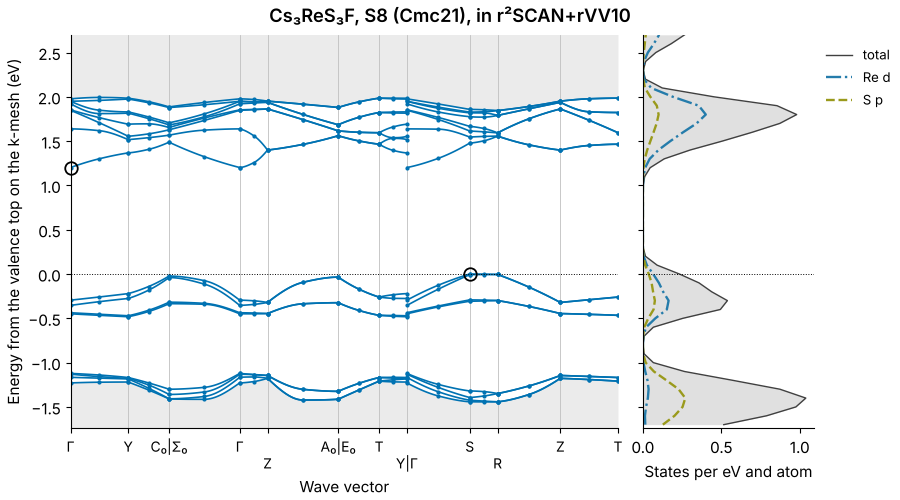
Bands and density of states of S8, in its cell of 32 atoms. The gap is 1.20 eV and indirect. The valence top lies at S with most weight on Re d, and the conduction bottom at Γ with most on Re d. Dots are calculated levels and lines join them in order of energy; only 16 bands round the valence top were kept, and any others lie in the grey areas. Rings mark the band edges.

S9, an ordered state, has 16 atoms in the cell that was calculated.
Its relaxation, from the learned potential's structure, with the volume in Å³/atom, the pressure in GPa, the largest force in eV/Å and the energy in meV/atom above the last step's:
30.819 +0.22 0.213 +0.84
31.439 -0.20 0.211 +0.50
31.244 +0.03 0.021 0.00
31.225 +0.05 0.004 0.00
Relaxed:
Cm; a 14.012, b 10.235, c 7.485, α 90.0, β 111.4, γ 90.0
Cs 4b 0.318 0.811 0.419
Cs 4b 0.600 0.301 0.895
Cs 2a 0.429 0.000 0.018
Cs 2a 0.638 0.000 0.569
Re 2a 0.836 0.000 0.069
Re 2a 0.479 0.500 0.352
S 2a 0.911 0.000 0.572
S 2a 0.703 0.000 0.158
S 4b 0.558 0.687 0.353
S 4b 0.345 0.681 0.919
F 2a 0.458 0.000 0.661
F 2a 0.245 0.000 0.100
Cs has 5 or 7 S/F at 2.85–3.89 Å (uncounted ones from 3.73); Re has 3 S at 2.17–2.21 Å; Re–Re contacts of 2.32 Å.
By those neighbours, the Cs polyhedra share corners, edges and faces with one another and form a three-dimensional network; no two Re share an anion. All the bonds between cations and anions together form a three-dimensional network.

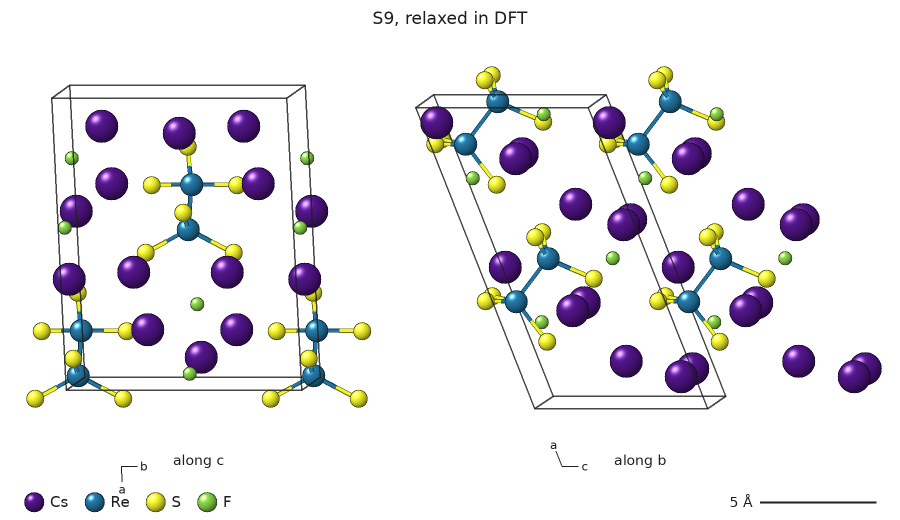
S9, relaxed in DFT, seen along c (left) and along b (right), with its conventional cell outlined. The bonds of Cs are left out.

Volume 31.22 Å³/atom. Energy +5.1 meV/atom above DFT's lowest, where the learned potential had +5.1 above its own lowest of these.
On the final k-mesh, 4×3×3, the largest force is 0.004 eV/Å.
The gap is 1.53 eV, and the smallest direct one 1.66 eV.
The valence top lies at k = (0.250, 0.333, 0.333) in the calculated cell's axes, and is, by the weights at the k-mesh's own edge, 60% Re d, 31% S p and 4% Cs p. Its inverse masses along x, y and z are 0.10, 0.56 and 0.66 per electron mass.
The conduction bottom lies at L_2, and is, by the weights at the k-mesh's own edge, 68% Re d, 21% S p and 4% Cs d. Its inverse masses along x, y and z are 0.71, 0.34 and 0.64 per electron mass.
The relaxation and the bands in r²SCAN+rVV10 took 1736 s on 16 CPU cores (AMD EPYC).
In our DFT code, on that code's own k-mesh, r²SCAN without rVV10 gives a gap of 1.62 eV and the hybrid with 25.8% exact exchange 3.10 eV. That share is 1/ε∞, with ε∞ = 3.88 from r²SCAN's linear response for S3, since this one's own ε∞ wasn't calculated. Adding the shift gives 3.00 eV.
The bands nearest the valence top, in eV from it:
Γ: -2.06 -1.74 -1.60 -1.34 -1.05 -0.99 -0.25 -0.03 1.84 2.06 2.09 2.11 2.80 3.16 3.33 3.41
C: -2.04 -1.84 -1.60 -1.22 -1.13 -0.95 -0.22 -0.06 1.79 1.91 2.01 2.02 2.79 3.38 3.50 3.60
C_2: -2.04 -1.84 -1.60 -1.22 -1.13 -0.95 -0.22 -0.06 1.79 1.91 2.01 2.02 2.79 3.38 3.50 3.60
Y_2: -2.06 -1.85 -1.60 -1.18 -1.16 -0.94 -0.22 -0.03 1.84 1.88 2.01 2.04 2.76 3.38 3.48 3.55
M_2: -2.13 -1.77 -1.35 -1.29 -1.23 -1.08 -0.29 0.00 1.67 1.75 2.00 2.04 2.94 3.38 3.44 3.80
D: -2.04 -1.80 -1.41 -1.32 -1.24 -1.08 -0.26 -0.13 1.55 1.81 1.98 2.08 2.94 3.43 3.46 3.90
D_2: -2.04 -1.80 -1.41 -1.32 -1.24 -1.08 -0.26 -0.13 1.55 1.81 1.98 2.08 2.94 3.43 3.46 3.90
A: -2.06 -1.84 -1.49 -1.37 -1.29 -1.02 -0.21 -0.18 1.68 1.90 2.10 2.17 2.74 3.26 3.36 3.79
L_2: -2.01 -1.81 -1.44 -1.33 -1.26 -1.09 -0.24 -0.16 1.53 1.84 1.99 2.10 2.89 3.34 3.48 4.12
V_2: -1.99 -1.81 -1.61 -1.28 -1.06 -1.01 -0.18 -0.15 1.72 1.92 2.02 2.08 2.86 3.30 3.46 3.84
0.25 of the way from Γ to C: -2.04 -1.76 -1.60 -1.33 -1.07 -0.99 -0.24 -0.07 1.81 2.00 2.08 2.10 2.82 3.21 3.42 3.49
0.5 of the way from Γ to C: -2.00 -1.79 -1.60 -1.29 -1.08 -0.98 -0.19 -0.14 1.75 1.92 2.06 2.06 2.84 3.33 3.46 3.81
0.75 of the way from Γ to C: -2.00 -1.82 -1.60 -1.26 -1.10 -0.97 -0.20 -0.12 1.74 1.92 2.02 2.03 2.84 3.39 3.49 3.75
0.25 of the way from C_2 to Y_2: -2.05 -1.85 -1.60 -1.21 -1.14 -0.94 -0.22 -0.04 1.80 1.90 2.01 2.03 2.78 3.37 3.50 3.58
0.5 of the way from C_2 to Y_2: -2.06 -1.85 -1.60 -1.20 -1.15 -0.94 -0.22 -0.04 1.82 1.89 2.01 2.04 2.77 3.38 3.49 3.57
0.75 of the way from C_2 to Y_2: -2.06 -1.85 -1.60 -1.19 -1.16 -0.94 -0.22 -0.03 1.83 1.88 2.01 2.04 2.77 3.38 3.48 3.56
0.25 of the way from Y_2 to Γ: -2.06 -1.84 -1.59 -1.21 -1.14 -0.96 -0.22 -0.03 1.84 1.91 2.02 2.04 2.77 3.35 3.44 3.59
0.5 of the way from Y_2 to Γ: -2.06 -1.81 -1.59 -1.27 -1.08 -1.00 -0.24 -0.03 1.84 1.98 2.04 2.06 2.78 3.27 3.39 3.60
0.75 of the way from Y_2 to Γ: -2.06 -1.76 -1.60 -1.32 -1.04 -1.02 -0.25 -0.03 1.84 2.05 2.05 2.09 2.79 3.19 3.38 3.46
0.25 of the way from Γ to M_2: -2.08 -1.74 -1.60 -1.34 -1.03 -1.03 -0.26 -0.03 1.82 2.02 2.04 2.10 2.83 3.19 3.40 3.49
0.5 of the way from Γ to M_2: -2.11 -1.75 -1.56 -1.31 -1.12 -1.01 -0.27 -0.02 1.76 1.88 2.00 2.08 2.87 3.27 3.45 3.73
0.75 of the way from Γ to M_2: -2.12 -1.76 -1.45 -1.27 -1.20 -1.05 -0.29 -0.01 1.69 1.78 1.99 2.05 2.92 3.34 3.45 3.81
0.25 of the way from M_2 to D: -2.12 -1.77 -1.35 -1.29 -1.23 -1.08 -0.29 -0.01 1.65 1.76 1.99 2.05 2.95 3.38 3.45 3.81
0.5 of the way from M_2 to D: -2.10 -1.78 -1.37 -1.30 -1.23 -1.09 -0.28 -0.05 1.61 1.78 1.98 2.05 2.95 3.40 3.46 3.85
0.75 of the way from M_2 to D: -2.07 -1.79 -1.39 -1.31 -1.23 -1.09 -0.27 -0.09 1.57 1.80 1.97 2.06 2.95 3.42 3.46 3.88
0.25 of the way from D_2 to A: -2.02 -1.82 -1.45 -1.33 -1.26 -1.06 -0.25 -0.16 1.55 1.82 2.01 2.11 2.91 3.41 3.42 3.89
0.5 of the way from D_2 to A: -2.02 -1.84 -1.47 -1.35 -1.28 -1.04 -0.24 -0.17 1.59 1.85 2.05 2.14 2.84 3.33 3.40 3.86
0.75 of the way from D_2 to A: -2.05 -1.84 -1.48 -1.36 -1.29 -1.02 -0.22 -0.17 1.65 1.88 2.08 2.16 2.77 3.28 3.37 3.81
0.25 of the way from A to Γ: -2.09 -1.82 -1.52 -1.35 -1.24 -1.03 -0.19 -0.18 1.71 1.92 2.09 2.16 2.74 3.25 3.36 3.80
0.5 of the way from A to Γ: -2.08 -1.79 -1.56 -1.34 -1.14 -1.04 -0.21 -0.12 1.77 1.99 2.07 2.13 2.76 3.21 3.36 3.68
0.75 of the way from A to Γ: -2.06 -1.75 -1.59 -1.34 -1.05 -1.04 -0.24 -0.05 1.83 2.06 2.06 2.11 2.79 3.17 3.36 3.47
0.25 of the way from L_2 to Γ: -2.03 -1.80 -1.50 -1.31 -1.22 -1.07 -0.23 -0.16 1.58 1.85 2.00 2.10 2.88 3.33 3.46 4.08
0.5 of the way from L_2 to Γ: -2.07 -1.77 -1.56 -1.32 -1.13 -1.04 -0.23 -0.12 1.71 1.90 2.03 2.11 2.85 3.27 3.43 3.81
0.75 of the way from L_2 to Γ: -2.06 -1.75 -1.59 -1.34 -1.06 -1.02 -0.24 -0.06 1.81 2.00 2.06 2.11 2.82 3.19 3.39 3.50
0.25 of the way from Γ to V_2: -2.05 -1.75 -1.60 -1.33 -1.06 -1.00 -0.24 -0.04 1.83 2.03 2.08 2.10 2.81 3.19 3.39 3.44
0.5 of the way from Γ to V_2: -2.03 -1.78 -1.60 -1.31 -1.06 -1.01 -0.23 -0.08 1.79 1.97 2.05 2.09 2.82 3.24 3.43 3.62
0.75 of the way from Γ to V_2: -2.00 -1.80 -1.60 -1.29 -1.06 -1.01 -0.20 -0.12 1.74 1.93 2.03 2.08 2.85 3.29 3.45 3.79
The density of states per eV and atom, smeared by 0.1 eV, against the energy in eV from the valence top. An orbital's share counts only what lies in the atoms' spheres. Energies with no states are left out. Columns: total, F p, S p, Cs s, Cs p, Cs d, Re s, Re d.
-8.0: 2.39 0.01 0.00 0.00 2.09 0.00 0.00 0.00
-7.8: 0.84 0.00 0.00 0.00 0.75 0.00 0.00 0.00
-7.6: 0.04 0.00 0.00 0.00 0.03 0.00 0.00 0.00
-4.6: 0.15 0.00 0.02 0.00 0.00 0.00 0.02 0.01
-4.4: 0.50 0.00 0.08 0.00 0.01 0.00 0.06 0.04
-4.2: 0.77 0.00 0.11 0.00 0.02 0.00 0.01 0.23
-4.0: 1.69 0.01 0.23 0.00 0.04 0.00 0.03 0.55
-3.8: 0.85 0.01 0.14 0.00 0.02 0.00 0.04 0.20
-3.6: 1.09 0.02 0.17 0.00 0.02 0.00 0.03 0.35
-3.4: 0.80 0.16 0.07 0.00 0.02 0.00 0.04 0.23
-3.2: 1.74 1.20 0.02 0.01 0.06 0.02 0.00 0.03
-3.0: 1.65 1.11 0.03 0.01 0.08 0.02 0.00 0.02
-2.8: 0.82 0.20 0.11 0.00 0.03 0.00 0.00 0.07
-2.6: 0.67 0.04 0.12 0.00 0.02 0.00 0.00 0.06
-2.4: 0.67 0.01 0.14 0.00 0.02 0.00 0.00 0.03
-2.2: 0.65 0.01 0.13 0.00 0.02 0.00 0.01 0.08
-2.0: 0.53 0.00 0.09 0.00 0.01 0.00 0.01 0.09
-1.8: 0.54 0.00 0.11 0.00 0.01 0.00 0.00 0.05
-1.6: 0.44 0.00 0.11 0.00 0.01 0.00 0.00 0.01
-1.4: 0.59 0.00 0.15 0.00 0.01 0.01 0.00 0.01
-1.2: 0.83 0.00 0.22 0.00 0.01 0.01 0.00 0.03
-1.0: 0.63 0.00 0.17 0.00 0.01 0.00 0.00 0.01
-0.8: 0.05 0.00 0.01 0.00 0.00 0.00 0.00 0.00
-0.4: 0.14 0.00 0.02 0.00 0.00 0.00 0.00 0.04
-0.2: 0.79 0.00 0.11 0.00 0.01 0.01 0.00 0.24
0.0: 0.31 0.00 0.05 0.00 0.01 0.00 0.00 0.09
0.2: 0.01 0.00 0.00 0.00 0.00 0.00 0.00 0.00
1.4: 0.03 0.00 0.00 0.00 0.00 0.00 0.00 0.01
1.6: 0.32 0.00 0.03 0.00 0.00 0.01 0.00 0.10
1.8: 0.65 0.00 0.06 0.01 0.01 0.01 0.00 0.23
2.0: 1.12 0.00 0.11 0.01 0.01 0.02 0.00 0.47
2.2: 0.37 0.00 0.04 0.00 0.00 0.00 0.00 0.15
2.4: 0.01 0.00 0.00 0.00 0.00 0.00 0.00 0.00
2.6: 0.05 0.00 0.00 0.00 0.00 0.00 0.00 0.02
2.8: 0.42 0.00 0.03 0.00 0.00 0.01 0.00 0.15
3.0: 0.17 0.00 0.01 0.00 0.00 0.01 0.00 0.06
3.2: 0.28 0.00 0.01 0.00 0.00 0.01 0.00 0.13
3.4: 0.78 0.00 0.04 0.01 0.01 0.03 0.00 0.34
3.6: 0.32 0.00 0.02 0.01 0.00 0.02 0.00 0.10
3.8: 0.32 0.00 0.01 0.01 0.01 0.03 0.01 0.02
4.0: 0.32 0.00 0.01 0.02 0.01 0.03 0.01 0.02
4.2: 0.26 0.00 0.01 0.02 0.01 0.03 0.00 0.01
4.4: 0.33 0.00 0.01 0.02 0.01 0.05 0.00 0.01
4.6: 0.54 0.01 0.01 0.03 0.01 0.11 0.00 0.01
4.8: 0.68 0.01 0.01 0.04 0.01 0.16 0.00 0.02
5.0: 0.79 0.01 0.02 0.05 0.02 0.18 0.00 0.02
5.2: 0.95 0.01 0.02 0.06 0.02 0.22 0.01 0.02
5.4: 1.04 0.01 0.02 0.06 0.02 0.25 0.01 0.02
5.6: 0.93 0.01 0.02 0.04 0.02 0.23 0.01 0.02

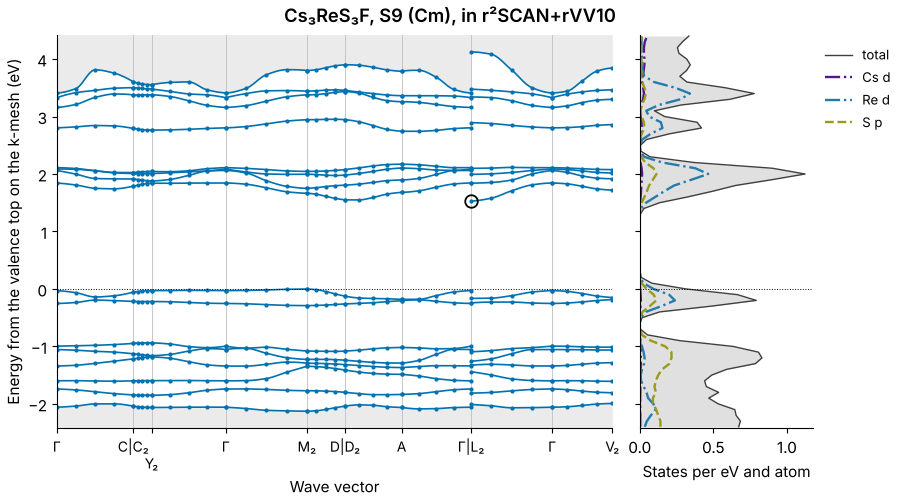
Bands and density of states of S9, in its cell of 16 atoms. The gap is 1.53 eV and indirect. The valence top lies at k = (0.25, 0.33, 0.33) in the calculated cell's axes with most weight on Re d, and the conduction bottom at L₂ with most on Re d. Dots are calculated levels and lines join them in order of energy; only 16 bands round the valence top were kept, and any others lie in the grey areas. A ring marks the conduction bottom.
